# The electronic structure of Ca2Hf3Se8S24, state by state

The nominal charges in Ca2Hf3Se8S24 are Ca +2, Hf +4, Se +4 and S -2. A search with a learned interatomic potential found its low states, of which a few were chosen to stand for the rest. The states were relaxed in DFT (VASP 6.6.1, r²SCAN+rVV10, PAW, a cutoff of 600 eV, no spin-orbit coupling and no U), keeping their symmetry. They were picked by the potential's energies, as the lowest states of the close polymorphs and of some unlike ones, so some low states are left out. The relaxations used a coarser k-mesh than the final energies and bands. A structure is given by its space group, its conventional cell in Å and degrees, and one atom of each site, with its Wyckoff position and fractional coordinates. Wave vectors and meshes refer to the primitive cell that was calculated, which isn't always the one printed. An atom's neighbours are those within 1.2 times the distance of its nearest, with each distance scaled by the two atoms' covalent radii, and any within the sum of those radii.

S1, an ordered state, has 37 atoms in the cell that was calculated.
Its relaxation, from the learned potential's structure, with the volume in Å³/atom, the pressure in GPa, the largest force in eV/Å and the energy in meV/atom above the last step's:
25.319 +0.42 0.331 +1.66
25.828 +0.07 0.336 +1.53
25.659 +0.02 0.058 +0.07
25.601 +0.09 0.031 0.00
Relaxed:
P1; a 8.413, b 8.868, c 13.981, α 73.7, β 87.5, γ 71.4
Ca 0.226 0.761 0.467
Ca 0.835 0.294 0.484
Hf 0.816 0.052 0.299
Hf 0.590 0.480 0.702
Hf 0.751 0.747 0.503
Se 0.030 0.699 0.024
Se 0.515 0.669 0.055
Se 0.248 0.721 0.256
Se 0.198 0.423 0.063
Se 0.142 0.809 0.875
Se 0.361 0.894 0.922
Se 0.491 0.290 0.879
Se 0.031 0.118 0.027
S 0.682 0.028 0.146
S 0.619 0.468 0.879
S 0.267 0.601 0.678
S 0.652 0.338 0.307
S 0.010 0.557 0.453
S 0.856 0.725 0.328
S 0.528 0.985 0.376
S 0.613 0.773 0.671
S 0.905 0.313 0.289
S 0.693 0.037 0.898
S 0.132 0.975 0.277
S 0.725 0.030 0.755
S 0.351 0.397 0.623
S 0.191 0.258 0.704
S 0.573 0.565 0.504
S 0.890 0.959 0.494
S 0.063 0.351 0.955
S 0.285 0.044 0.667
S 0.214 0.095 0.514
S 0.845 0.590 0.684
S 0.476 0.768 0.183
S 0.785 0.213 0.106
S 0.832 0.217 0.699
S 0.397 0.179 0.435
Ca has 7 S at 2.72–3.23 Å; Hf has 7 or 8 S at 2.47–2.78 Å; Se has 0 to 2 S at 2.13–2.33 Å; S–S contacts of 2.01–2.17 Å; Se–Se contacts of 2.32–2.38 Å.
By those neighbours, the Ca polyhedra share corners and edges with one another and form sheets; the Hf polyhedra share faces with one another and form isolated groups; the Se polyhedra share corners with one another and form isolated groups. All the bonds between cations and anions together form isolated groups and sheets.

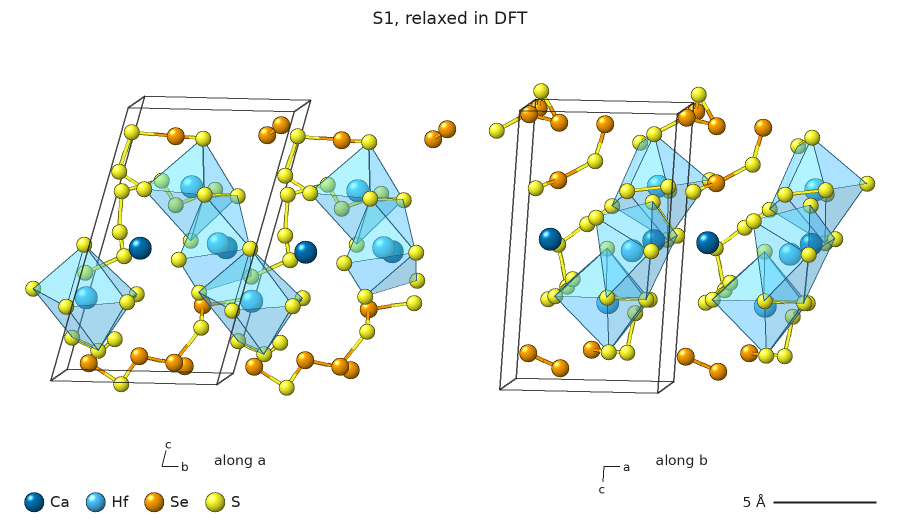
S1, relaxed in DFT, seen along a (left) and along b (right), with its conventional cell outlined. Polyhedra are drawn round Hf, and the bonds of Ca are left out.

Volume 25.60 Å³/atom. Energy +1.6 meV/atom above DFT's lowest, where the learned potential had 0.0 above its own lowest of these.
On the final k-mesh, 3×3×2, the largest force is 0.041 eV/Å.
The gap is 1.49 eV, and the smallest direct one 1.56 eV.
The valence top lies at k = (0.333, 0.000, 0.500) in the calculated cell's axes, and is 60% Se p, 30% S p and 4% Hf d. Its inverse masses along x, y and z are 0.32, 0.35 and 0.13 per electron mass.
The conduction bottom lies at k = (0.000, 0.000, 0.500) in the calculated cell's axes, and is 56% S p, 17% Se p, 13% S s and 6% Hf d. Its inverse masses along x, y and z are 0.40, 0.66 and 0.71 per electron mass.
The relaxation and the bands in r²SCAN+rVV10 took 1767 s on 16 CPU cores (Intel(R) Xeon(R) Processor).
In our DFT code, on that code's own k-mesh, r²SCAN without rVV10 gives a gap of 1.47 eV and the hybrid with 17.2% exact exchange 2.50 eV. That share is 1/ε∞, with ε∞ = 5.82 from r²SCAN's linear response for S2, since this one's own ε∞ wasn't calculated. Adding the shift gives 2.52 eV.
The density of states per eV and atom, smeared by 0.1 eV, against the energy in eV from the valence top. An orbital's share counts only what lies in the atoms' spheres. Energies with no states are left out. Columns: total, S p, Ca d, Se p, Hf d.
-7.4: 0.02 0.01 0.00 0.00 0.00
-7.2: 0.21 0.06 0.00 0.00 0.00
-7.0: 0.04 0.01 0.00 0.00 0.00
-6.8: 0.04 0.01 0.00 0.00 0.00
-6.6: 0.21 0.05 0.00 0.00 0.00
-6.4: 0.18 0.04 0.00 0.01 0.00
-6.2: 0.32 0.07 0.00 0.02 0.00
-6.0: 0.26 0.06 0.00 0.02 0.00
-5.8: 0.58 0.11 0.00 0.08 0.01
-5.6: 0.57 0.10 0.00 0.09 0.00
-5.4: 0.49 0.09 0.00 0.06 0.01
-5.2: 0.58 0.11 0.00 0.06 0.01
-5.0: 0.63 0.12 0.00 0.07 0.01
-4.8: 0.63 0.12 0.00 0.07 0.01
-4.6: 0.62 0.11 0.00 0.08 0.01
-4.4: 0.64 0.12 0.00 0.07 0.01
-4.2: 0.64 0.12 0.00 0.07 0.01
-4.0: 0.68 0.13 0.00 0.08 0.01
-3.8: 0.64 0.12 0.00 0.08 0.01
-3.6: 0.64 0.12 0.00 0.08 0.02
-3.4: 0.68 0.12 0.00 0.09 0.03
-3.2: 0.54 0.10 0.00 0.06 0.02
-3.0: 0.66 0.14 0.00 0.05 0.03
-2.8: 0.49 0.11 0.00 0.03 0.02
-2.6: 0.60 0.13 0.00 0.04 0.02
-2.4: 0.69 0.15 0.00 0.05 0.02
-2.2: 0.64 0.13 0.00 0.05 0.02
-2.0: 0.61 0.13 0.00 0.05 0.02
-1.8: 0.69 0.15 0.00 0.06 0.02
-1.6: 0.75 0.16 0.00 0.08 0.02
-1.4: 0.86 0.17 0.00 0.12 0.03
-1.2: 0.77 0.16 0.00 0.11 0.03
-1.0: 0.71 0.16 0.00 0.08 0.03
-0.8: 0.54 0.12 0.00 0.07 0.02
-0.6: 0.45 0.08 0.00 0.09 0.01
-0.4: 0.59 0.11 0.00 0.12 0.01
-0.2: 0.42 0.07 0.00 0.11 0.01
0.0: 0.18 0.03 0.00 0.05 0.00
0.2: 0.01 0.00 0.00 0.00 0.00
1.4: 0.05 0.01 0.00 0.00 0.00
1.6: 0.24 0.05 0.00 0.02 0.01
1.8: 0.39 0.07 0.00 0.04 0.02
2.0: 0.47 0.07 0.00 0.06 0.02
2.2: 0.54 0.08 0.00 0.09 0.03
2.4: 0.74 0.10 0.01 0.12 0.06
2.6: 0.82 0.12 0.01 0.12 0.09
2.8: 0.81 0.11 0.01 0.11 0.11
3.0: 0.71 0.10 0.01 0.10 0.10
3.2: 0.65 0.09 0.01 0.09 0.09
3.4: 0.69 0.09 0.01 0.11 0.08
3.6: 0.70 0.12 0.01 0.10 0.06
3.8: 0.56 0.09 0.01 0.07 0.06
4.0: 0.29 0.04 0.01 0.03 0.05
4.2: 0.31 0.03 0.02 0.02 0.08
4.4: 0.46 0.04 0.06 0.01 0.10
4.6: 0.64 0.05 0.10 0.01 0.15
4.8: 0.66 0.05 0.12 0.01 0.15
5.0: 0.66 0.05 0.15 0.01 0.13

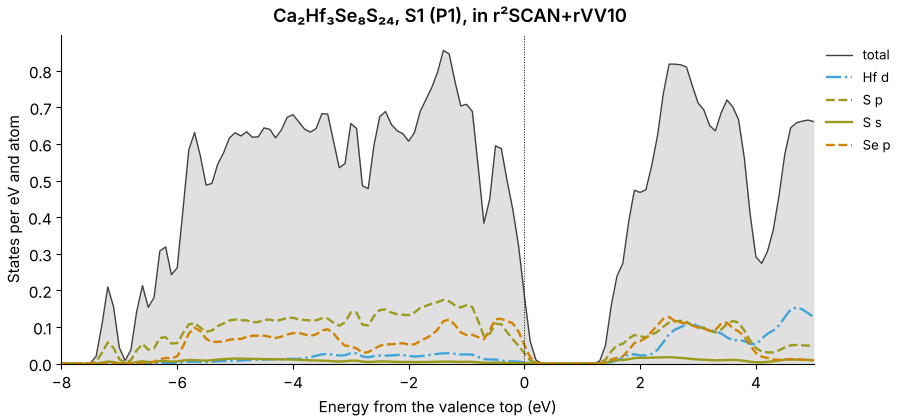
Density of states of S1, smeared by 0.1 eV. The gap on the k-mesh is 1.49 eV. The valence top has most weight on Se p, and the conduction bottom on S p. No bands along a path were calculated for this cell of 37 atoms.

S2, an ordered state, has 37 atoms in the cell that was calculated.
Its relaxation, from the learned potential's structure, with the volume in Å³/atom, the pressure in GPa, the largest force in eV/Å and the energy in meV/atom above the last step's:
24.873 +0.42 0.373 +1.84
25.374 +0.10 0.371 +1.94
25.114 0.00 0.112 +0.28
25.138 +0.04 0.128 +0.24
25.076 +0.10 0.074 +0.10
25.089 +0.05 0.041 +0.04
25.094 +0.06 0.013 0.00
Relaxed:
P1; a 8.119, b 8.666, c 14.034, α 77.7, β 89.4, γ 74.5
Ca 0.252 0.800 0.467
Ca 0.855 0.319 0.476
Hf 0.828 0.046 0.296
Hf 0.593 0.523 0.700
Hf 0.762 0.768 0.505
Se 0.036 0.534 0.084
Se 0.500 0.629 0.052
Se 0.266 0.691 0.268
Se 0.261 0.283 0.109
Se 0.083 0.643 0.924
Se 0.289 0.796 0.930
Se 0.507 0.343 0.875
Se 0.034 0.010 0.036
S 0.670 0.016 0.150
S 0.712 0.459 0.872
S 0.275 0.677 0.687
S 0.680 0.340 0.299
S 0.021 0.585 0.447
S 0.845 0.725 0.331
S 0.527 0.993 0.389
S 0.642 0.816 0.674
S 0.943 0.303 0.288
S 0.649 0.067 0.871
S 0.149 0.953 0.277
S 0.852 0.098 0.796
S 0.306 0.467 0.635
S 0.174 0.303 0.722
S 0.578 0.573 0.510
S 0.911 0.985 0.485
S 0.185 0.188 0.989
S 0.307 0.098 0.682
S 0.234 0.127 0.532
S 0.867 0.629 0.678
S 0.469 0.756 0.171
S 0.810 0.178 0.102
S 0.740 0.242 0.663
S 0.421 0.199 0.447
Ca has 7 or 8 S at 2.74–3.24 Å; Hf has 7 or 8 S at 2.46–2.86 Å; Se has 0 to 2 S at 2.16–2.37 Å; S–S contacts of 1.99–2.18 Å; Se–Se contacts of 2.31–2.41 Å.
By those neighbours, the Ca polyhedra share corners and edges with one another and form sheets; the Hf polyhedra share faces with one another and form isolated groups; the Se polyhedra share corners with one another and form isolated groups. All the bonds between cations and anions together form isolated groups and sheets.

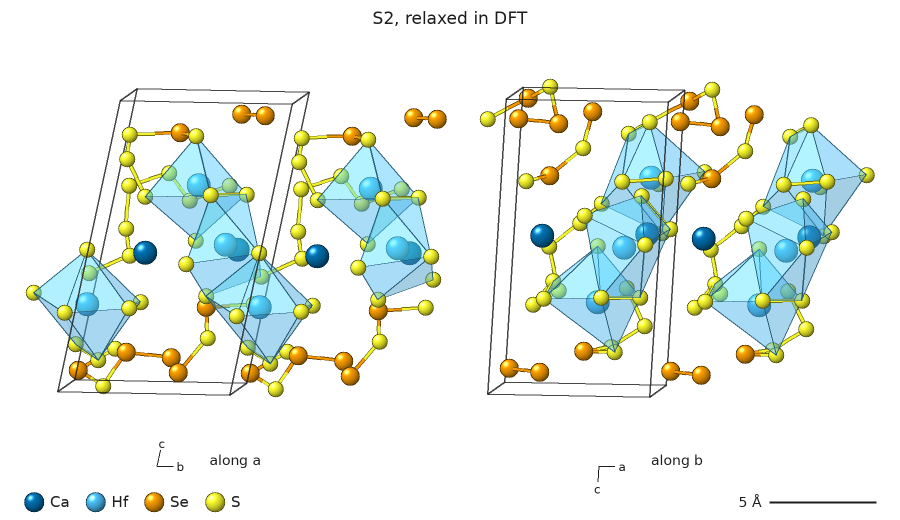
S2, relaxed in DFT, seen along a (left) and along b (right), with its conventional cell outlined. Polyhedra are drawn round Hf, and the bonds of Ca are left out.

Volume 25.09 Å³/atom. Energy 0.0 meV/atom above DFT's lowest, where the learned potential had +0.2 above its own lowest of these.
On the final k-mesh, 3×3×2, the largest force is 0.021 eV/Å.
The gap is 1.42 eV, and the smallest direct one 1.45 eV.
The valence top lies at k = (0.333, 0.000, 0.000) in the calculated cell's axes, and is 63% Se p, 28% S p and 4% Hf d. Its inverse masses along x, y and z are 0.05, 0.05 and 0.08 per electron mass.
The conduction bottom lies at k = (0.000, 0.000, 0.500) in the calculated cell's axes, and is 68% S p, 14% S s, 6% Hf d and 5% Se p. Its inverse masses along x, y and z are 0.62, 0.71 and 0.29 per electron mass.
The relaxation and the bands in r²SCAN+rVV10 took 2561 s on 16 CPU cores (AMD EPYC).
In our DFT code, on that code's own k-mesh, r²SCAN without rVV10 gives a gap of 1.42 eV and the hybrid with 17.2% exact exchange 2.47 eV. That share is 1/ε∞, with ε∞ = 5.82 from r²SCAN's linear response for this state. Adding the shift gives 2.47 eV.
The bands nearest the valence top, in eV from it:
Γ: -0.83 -0.70 -0.62 -0.44 -0.34 -0.23 -0.12 -0.01 1.45 1.90 1.97 2.08 2.09 2.15 2.25 2.34
X: -0.74 -0.65 -0.45 -0.43 -0.37 -0.22 -0.10 0.01 1.55 1.89 2.01 2.04 2.17 2.40 2.43 2.48
Y: -0.74 -0.65 -0.64 -0.49 -0.27 -0.20 -0.11 -0.04 1.42 1.88 2.01 2.08 2.11 2.15 2.20 2.38
Z: -0.84 -0.75 -0.57 -0.49 -0.32 -0.25 -0.11 -0.02 1.56 1.72 1.91 2.07 2.19 2.23 2.27 2.41
R_2: -0.73 -0.62 -0.62 -0.49 -0.33 -0.20 -0.09 -0.03 1.48 1.57 1.91 2.04 2.11 2.16 2.21 2.27
T_2: -0.81 -0.76 -0.63 -0.45 -0.43 -0.19 -0.13 -0.02 1.55 1.71 1.88 2.10 2.18 2.24 2.28 2.37
U_2: -0.76 -0.62 -0.54 -0.52 -0.29 -0.27 -0.08 -0.01 1.50 1.56 1.95 2.00 2.08 2.17 2.23 2.34
V_2: -0.77 -0.57 -0.55 -0.41 -0.29 -0.23 -0.11 0.00 1.51 1.92 2.02 2.07 2.18 2.35 2.39 2.50
0.2 of the way from Γ to X: -0.81 -0.70 -0.60 -0.44 -0.34 -0.22 -0.12 -0.01 1.46 1.91 1.96 2.08 2.12 2.17 2.26 2.35
0.4 of the way from Γ to X: -0.78 -0.68 -0.55 -0.45 -0.34 -0.21 -0.13 -0.01 1.50 1.92 1.98 2.06 2.17 2.26 2.29 2.37
0.6 of the way from Γ to X: -0.75 -0.66 -0.50 -0.45 -0.35 -0.21 -0.12 0.00 1.53 1.91 2.01 2.04 2.21 2.31 2.38 2.42
0.8 of the way from Γ to X: -0.74 -0.65 -0.46 -0.44 -0.36 -0.21 -0.10 0.00 1.54 1.90 2.01 2.04 2.19 2.37 2.42 2.47
0.2 of the way from Y to Γ: -0.75 -0.66 -0.63 -0.48 -0.28 -0.20 -0.11 -0.03 1.43 1.88 2.01 2.08 2.11 2.15 2.20 2.39
0.4 of the way from Y to Γ: -0.76 -0.67 -0.63 -0.47 -0.29 -0.21 -0.12 -0.02 1.43 1.89 2.00 2.08 2.10 2.16 2.20 2.39
0.6 of the way from Y to Γ: -0.78 -0.68 -0.62 -0.46 -0.31 -0.22 -0.12 -0.01 1.44 1.89 1.99 2.08 2.10 2.16 2.22 2.37
0.8 of the way from Y to Γ: -0.81 -0.70 -0.62 -0.45 -0.33 -0.22 -0.12 -0.01 1.45 1.90 1.97 2.08 2.09 2.15 2.24 2.35
0.2 of the way from Γ to Z: -0.81 -0.70 -0.61 -0.45 -0.34 -0.22 -0.12 -0.01 1.46 1.90 1.98 2.07 2.10 2.16 2.26 2.36
0.4 of the way from Γ to Z: -0.79 -0.72 -0.60 -0.46 -0.35 -0.21 -0.11 -0.02 1.50 1.88 2.00 2.04 2.15 2.17 2.28 2.38
0.6 of the way from Γ to Z: -0.80 -0.74 -0.59 -0.48 -0.34 -0.21 -0.10 -0.03 1.53 1.82 1.97 2.05 2.16 2.19 2.34 2.37
0.8 of the way from Γ to Z: -0.83 -0.75 -0.58 -0.49 -0.33 -0.23 -0.11 -0.02 1.55 1.75 1.93 2.07 2.17 2.21 2.31 2.39
0.2 of the way from R_2 to Γ: -0.72 -0.65 -0.61 -0.50 -0.33 -0.20 -0.09 -0.03 1.50 1.60 1.91 2.04 2.09 2.17 2.23 2.30
0.4 of the way from R_2 to Γ: -0.73 -0.68 -0.60 -0.51 -0.32 -0.21 -0.10 -0.02 1.51 1.72 1.91 2.02 2.11 2.18 2.27 2.33
0.6 of the way from R_2 to Γ: -0.75 -0.69 -0.59 -0.49 -0.34 -0.21 -0.12 -0.01 1.50 1.86 1.93 2.00 2.10 2.18 2.26 2.34
0.8 of the way from R_2 to Γ: -0.80 -0.70 -0.60 -0.45 -0.34 -0.22 -0.12 -0.01 1.47 1.90 1.97 2.04 2.09 2.15 2.26 2.35
0.2 of the way from Γ to T_2: -0.83 -0.70 -0.61 -0.44 -0.35 -0.21 -0.12 -0.01 1.46 1.89 1.99 2.08 2.10 2.15 2.26 2.35
0.4 of the way from Γ to T_2: -0.83 -0.71 -0.60 -0.46 -0.37 -0.20 -0.12 -0.02 1.50 1.86 2.02 2.06 2.12 2.15 2.28 2.37
0.6 of the way from Γ to T_2: -0.83 -0.73 -0.60 -0.47 -0.39 -0.18 -0.12 -0.02 1.53 1.81 1.97 2.09 2.11 2.20 2.29 2.38
0.8 of the way from Γ to T_2: -0.82 -0.75 -0.62 -0.47 -0.41 -0.19 -0.12 -0.02 1.55 1.74 1.90 2.10 2.16 2.23 2.29 2.37
0.2 of the way from U_2 to Γ: -0.76 -0.62 -0.55 -0.53 -0.29 -0.26 -0.08 -0.01 1.50 1.60 1.93 2.00 2.09 2.19 2.24 2.30
0.4 of the way from U_2 to Γ: -0.77 -0.64 -0.56 -0.53 -0.30 -0.23 -0.10 -0.01 1.50 1.73 1.92 1.99 2.11 2.21 2.25 2.31
0.6 of the way from U_2 to Γ: -0.79 -0.67 -0.57 -0.50 -0.32 -0.22 -0.11 -0.01 1.49 1.87 1.93 1.98 2.11 2.17 2.27 2.34
0.8 of the way from U_2 to Γ: -0.83 -0.69 -0.60 -0.45 -0.34 -0.22 -0.12 -0.01 1.46 1.91 1.96 2.04 2.09 2.15 2.26 2.34
0.2 of the way from Γ to V_2: -0.85 -0.69 -0.59 -0.45 -0.33 -0.22 -0.13 -0.01 1.46 1.91 1.97 2.08 2.12 2.17 2.26 2.35
0.4 of the way from Γ to V_2: -0.82 -0.66 -0.54 -0.46 -0.32 -0.21 -0.13 -0.01 1.49 1.92 2.00 2.04 2.15 2.27 2.29 2.36
0.6 of the way from Γ to V_2: -0.78 -0.62 -0.50 -0.48 -0.31 -0.20 -0.13 -0.01 1.51 1.91 2.00 2.06 2.17 2.32 2.35 2.44
0.8 of the way from Γ to V_2: -0.77 -0.59 -0.52 -0.44 -0.29 -0.22 -0.12 0.00 1.51 1.92 2.00 2.07 2.18 2.34 2.39 2.49
The density of states per eV and atom, smeared by 0.1 eV, against the energy in eV from the valence top. An orbital's share counts only what lies in the atoms' spheres. Energies with no states are left out. Columns: total, S p, Ca d, Se p, Hf s, Hf d.
-7.2: 0.14 0.04 0.00 0.00 0.00 0.00
-7.0: 0.12 0.03 0.00 0.00 0.00 0.00
-6.8: 0.01 0.00 0.00 0.00 0.00 0.00
-6.6: 0.20 0.05 0.00 0.00 0.00 0.00
-6.4: 0.11 0.03 0.00 0.00 0.00 0.00
-6.2: 0.25 0.06 0.00 0.01 0.01 0.00
-6.0: 0.40 0.09 0.00 0.03 0.02 0.00
-5.8: 0.51 0.09 0.00 0.08 0.02 0.00
-5.6: 0.48 0.09 0.00 0.06 0.03 0.00
-5.4: 0.41 0.07 0.00 0.05 0.03 0.00
-5.2: 0.56 0.10 0.00 0.06 0.03 0.01
-5.0: 0.66 0.13 0.00 0.06 0.03 0.01
-4.8: 0.61 0.12 0.00 0.06 0.03 0.01
-4.6: 0.65 0.12 0.00 0.08 0.02 0.01
-4.4: 0.72 0.14 0.00 0.08 0.02 0.01
-4.2: 0.65 0.12 0.00 0.08 0.01 0.01
-4.0: 0.68 0.12 0.00 0.09 0.01 0.01
-3.8: 0.63 0.11 0.00 0.08 0.01 0.01
-3.6: 0.71 0.13 0.00 0.10 0.01 0.02
-3.4: 0.68 0.12 0.00 0.09 0.01 0.02
-3.2: 0.52 0.10 0.00 0.06 0.00 0.02
-3.0: 0.52 0.11 0.00 0.04 0.01 0.02
-2.8: 0.62 0.13 0.00 0.05 0.01 0.03
-2.6: 0.56 0.12 0.00 0.04 0.01 0.02
-2.4: 0.58 0.13 0.00 0.04 0.01 0.03
-2.2: 0.61 0.13 0.00 0.05 0.00 0.02
-2.0: 0.68 0.15 0.00 0.06 0.00 0.02
-1.8: 0.65 0.15 0.00 0.05 0.00 0.02
-1.6: 0.68 0.15 0.00 0.05 0.00 0.02
-1.4: 0.74 0.16 0.00 0.08 0.00 0.03
-1.2: 0.81 0.17 0.00 0.11 0.00 0.03
-1.0: 0.82 0.17 0.00 0.11 0.00 0.03
-0.8: 0.64 0.14 0.00 0.09 0.00 0.02
-0.6: 0.53 0.10 0.00 0.10 0.00 0.01
-0.4: 0.43 0.08 0.00 0.09 0.00 0.01
-0.2: 0.49 0.08 0.00 0.12 0.00 0.01
0.0: 0.37 0.05 0.00 0.11 0.00 0.01
0.2: 0.02 0.00 0.00 0.01 0.00 0.00
1.4: 0.11 0.03 0.00 0.00 0.00 0.00
1.6: 0.20 0.05 0.00 0.00 0.00 0.00
1.8: 0.24 0.05 0.00 0.02 0.00 0.01
2.0: 0.56 0.08 0.00 0.08 0.00 0.04
2.2: 0.64 0.08 0.00 0.13 0.00 0.04
2.4: 0.63 0.09 0.01 0.11 0.00 0.05
2.6: 0.68 0.10 0.01 0.09 0.00 0.07
2.8: 0.76 0.11 0.01 0.10 0.00 0.09
3.0: 0.64 0.09 0.01 0.09 0.00 0.09
3.2: 0.62 0.09 0.01 0.10 0.00 0.08
3.4: 0.64 0.08 0.01 0.10 0.00 0.09
3.6: 0.61 0.09 0.01 0.07 0.00 0.08
3.8: 0.58 0.09 0.01 0.06 0.00 0.08
4.0: 0.48 0.07 0.01 0.07 0.01 0.06
4.2: 0.35 0.04 0.02 0.03 0.01 0.07
4.4: 0.40 0.04 0.04 0.01 0.02 0.09
4.6: 0.61 0.06 0.07 0.02 0.03 0.13
4.8: 0.78 0.06 0.12 0.02 0.03 0.19
5.0: 0.73 0.06 0.14 0.01 0.03 0.17
5.2: 0.56 0.04 0.14 0.01 0.02 0.10
5.4: 0.53 0.04 0.15 0.01 0.01 0.09
5.6: 0.53 0.03 0.15 0.01 0.01 0.10
5.8: 0.53 0.03 0.16 0.01 0.02 0.08
6.0: 0.49 0.03 0.14 0.01 0.04 0.07
6.2: 0.27 0.01 0.08 0.00 0.04 0.02
6.4: 0.30 0.01 0.07 0.00 0.06 0.01
6.6: 0.43 0.02 0.06 0.01 0.10 0.02
6.8: 0.50 0.02 0.05 0.01 0.10 0.02
7.0: 0.59 0.03 0.05 0.01 0.09 0.02
7.2: 0.68 0.03 0.04 0.01 0.07 0.02
7.4: 0.71 0.03 0.04 0.01 0.05 0.02
7.6: 0.67 0.03 0.03 0.01 0.05 0.02
7.8: 0.76 0.03 0.03 0.02 0.04 0.02
8.0: 0.80 0.03 0.03 0.02 0.04 0.02
8.2: 0.73 0.03 0.03 0.02 0.04 0.02
8.4: 0.80 0.04 0.03 0.02 0.03 0.02

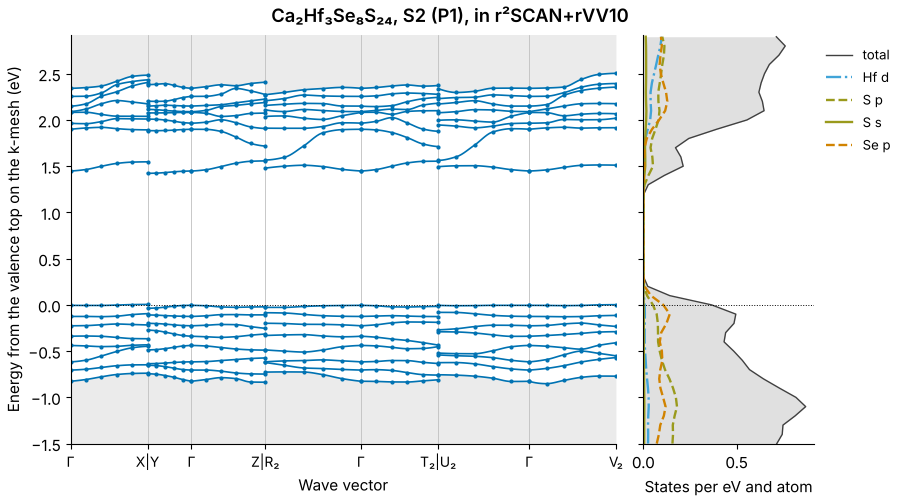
Bands and density of states of S2, in its cell of 37 atoms. The gap is 1.42 eV and indirect. The valence top lies at k = (0.33, 0.00, 0.00) in the calculated cell's axes with most weight on Se p, and the conduction bottom at k = (0.00, 0.00, 0.50) in the calculated cell's axes with most on S p. Dots are calculated levels and lines join them in order of energy; only 16 bands round the valence top were kept, and any others lie in the grey areas.

S22, an ordered state, has 37 atoms in the cell that was calculated.
Its relaxation, from the learned potential's structure, with the volume in Å³/atom, the pressure in GPa, the largest force in eV/Å and the energy in meV/atom above the last step's:
26.303 +0.39 0.393 +1.89
26.832 +0.09 0.383 +1.66
26.659 +0.07 0.093 +0.13
26.604 +0.07 0.029 0.00
Relaxed:
P1; a 8.174, b 8.745, c 14.910, α 73.0, β 84.4, γ 75.0
Ca 0.767 0.740 0.459
Ca 0.155 0.202 0.484
Hf 0.179 0.618 0.314
Hf 0.442 0.811 0.696
Hf 0.257 0.729 0.512
Se 0.971 0.326 0.989
Se 0.461 0.074 0.082
Se 0.776 0.996 0.257
Se 0.968 0.601 0.915
Se 0.744 0.290 0.918
Se 0.497 0.340 0.010
Se 0.541 0.851 0.861
Se 0.041 0.860 0.039
S 0.377 0.738 0.189
S 0.357 0.711 0.865
S 0.754 0.678 0.675
S 0.328 0.328 0.322
S 0.996 0.957 0.456
S 0.163 0.911 0.344
S 0.490 0.596 0.408
S 0.387 0.543 0.672
S 0.069 0.370 0.302
S 0.380 0.118 0.862
S 0.868 0.722 0.277
S 0.177 0.142 0.789
S 0.717 0.929 0.632
S 0.856 0.008 0.720
S 0.440 0.922 0.511
S 0.100 0.532 0.492
S 0.859 0.729 0.027
S 0.727 0.246 0.686
S 0.788 0.345 0.543
S 0.166 0.723 0.679
S 0.509 0.030 0.233
S 0.233 0.639 0.128
S 0.288 0.118 0.662
S 0.593 0.345 0.465
Ca has 7 S at 2.74–3.28 Å (uncounted ones from 3.37); Hf has 7 or 8 S at 2.48–2.96 Å; Se has 0 to 2 S at 2.14–2.37 Å; S–S contacts of 2.00–2.18 Å; Se–Se contacts of 2.33–2.35 Å.
By those neighbours, the Ca polyhedra share corners and edges with one another and form sheets; the Hf polyhedra share faces with one another and form isolated groups; the Se polyhedra share corners with one another and form isolated groups. All the bonds between cations and anions together form isolated groups and sheets.

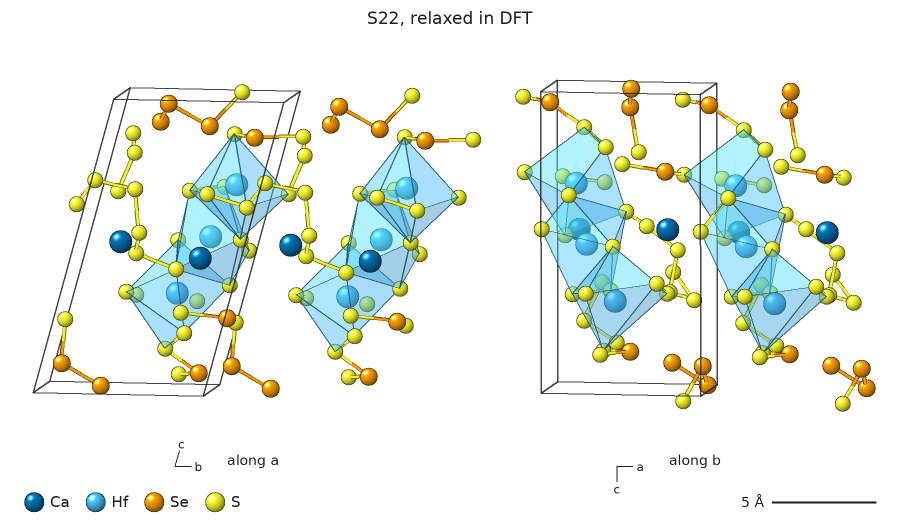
S22, relaxed in DFT, seen along a (left) and along b (right), with its conventional cell outlined. Polyhedra are drawn round Hf, and the bonds of Ca are left out.

Volume 26.60 Å³/atom. Energy +6.7 meV/atom above DFT's lowest, where the learned potential had +6.1 above its own lowest of these.
On the final k-mesh, 3×3×2, the largest force is 0.035 eV/Å.
The gap is 1.44 eV, and the smallest direct one 1.49 eV.
The valence top lies at k = (0.000, 0.333, 0.500) in the calculated cell's axes, and is 60% S p, 28% Se p, 4% Ca d and 4% Hf d. Its inverse masses along x, y and z are 0.25, 0.16 and 0.22 per electron mass.
The conduction bottom lies at k = (0.000, 0.000, 0.500) in the calculated cell's axes, and is 67% S p, 13% S s, 8% Se p and 5% Hf d. Its inverse masses along x, y and z are 0.49, 0.74 and 0.02 per electron mass.
The relaxation and the bands in r²SCAN+rVV10 took 2770 s on 16 CPU cores (Intel(R) Xeon(R) Processor).
In our DFT code, on that code's own k-mesh, r²SCAN without rVV10 gives a gap of 1.45 eV and the hybrid with 17.2% exact exchange 2.49 eV. That share is 1/ε∞, with ε∞ = 5.82 from r²SCAN's linear response for S2, since this one's own ε∞ wasn't calculated. Adding the shift gives 2.48 eV.
The density of states per eV and atom, smeared by 0.1 eV, against the energy in eV from the valence top. An orbital's share counts only what lies in the atoms' spheres. Energies with no states are left out. Columns: total, S p, Ca d, Se p, Hf d.
-7.4: 0.01 0.00 0.00 0.00 0.00
-7.2: 0.16 0.04 0.00 0.00 0.00
-7.0: 0.10 0.03 0.00 0.00 0.00
-6.8: 0.02 0.00 0.00 0.00 0.00
-6.6: 0.20 0.05 0.00 0.00 0.00
-6.4: 0.13 0.03 0.00 0.00 0.00
-6.2: 0.34 0.08 0.00 0.01 0.00
-6.0: 0.39 0.09 0.00 0.03 0.00
-5.8: 0.42 0.08 0.00 0.05 0.00
-5.6: 0.45 0.08 0.00 0.07 0.00
-5.4: 0.46 0.08 0.00 0.07 0.00
-5.2: 0.57 0.10 0.00 0.07 0.01
-5.0: 0.75 0.14 0.00 0.08 0.01
-4.8: 0.74 0.14 0.00 0.09 0.01
-4.6: 0.64 0.12 0.00 0.07 0.01
-4.4: 0.61 0.12 0.00 0.05 0.01
-4.2: 0.60 0.11 0.00 0.07 0.01
-4.0: 0.65 0.12 0.00 0.09 0.01
-3.8: 0.63 0.11 0.00 0.08 0.02
-3.6: 0.74 0.13 0.00 0.10 0.02
-3.4: 0.54 0.10 0.00 0.07 0.02
-3.2: 0.54 0.11 0.00 0.06 0.02
-3.0: 0.53 0.11 0.00 0.05 0.02
-2.8: 0.54 0.12 0.00 0.04 0.02
-2.6: 0.53 0.12 0.00 0.03 0.02
-2.4: 0.76 0.17 0.00 0.05 0.03
-2.2: 0.70 0.15 0.00 0.05 0.03
-2.0: 0.65 0.14 0.00 0.07 0.02
-1.8: 0.69 0.14 0.00 0.08 0.02
-1.6: 0.79 0.16 0.00 0.09 0.02
-1.4: 0.80 0.17 0.00 0.09 0.03
-1.2: 0.76 0.16 0.00 0.10 0.02
-1.0: 0.68 0.14 0.00 0.11 0.02
-0.8: 0.63 0.12 0.00 0.11 0.02
-0.6: 0.56 0.11 0.00 0.10 0.01
-0.4: 0.48 0.09 0.00 0.09 0.01
-0.2: 0.43 0.07 0.00 0.10 0.01
0.0: 0.24 0.05 0.00 0.04 0.00
0.2: 0.01 0.00 0.00 0.00 0.00
1.4: 0.12 0.03 0.00 0.00 0.00
1.6: 0.20 0.04 0.00 0.01 0.00
1.8: 0.28 0.05 0.00 0.03 0.01
2.0: 0.55 0.08 0.00 0.08 0.04
2.2: 0.50 0.07 0.00 0.08 0.03
2.4: 0.64 0.10 0.01 0.09 0.05
2.6: 0.78 0.12 0.01 0.09 0.08
2.8: 0.75 0.11 0.01 0.09 0.10
3.0: 0.73 0.10 0.01 0.11 0.09
3.2: 0.75 0.09 0.01 0.14 0.08
3.4: 0.69 0.09 0.01 0.11 0.08
3.6: 0.59 0.09 0.01 0.07 0.08
3.8: 0.49 0.08 0.01 0.05 0.07
4.0: 0.36 0.05 0.01 0.04 0.05
4.2: 0.39 0.04 0.02 0.03 0.08
4.4: 0.49 0.05 0.05 0.02 0.10
4.6: 0.67 0.05 0.09 0.02 0.15
4.8: 0.76 0.06 0.13 0.01 0.17
5.0: 0.68 0.05 0.16 0.01 0.13

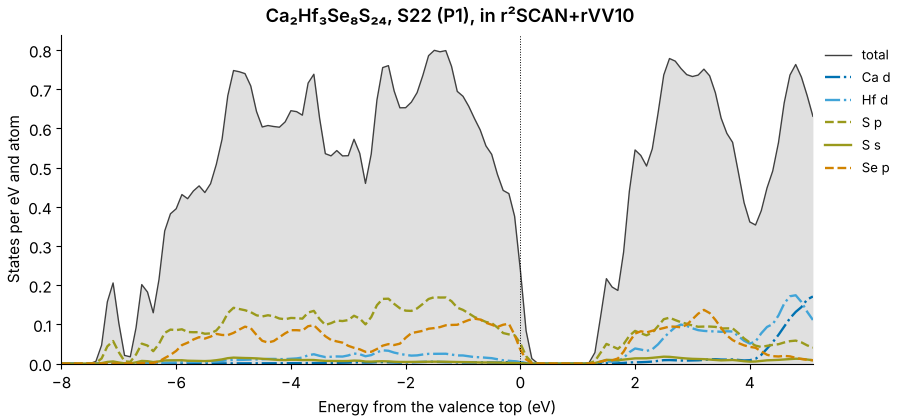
Density of states of S22, smeared by 0.1 eV. The gap on the k-mesh is 1.44 eV. The valence top has most weight on S p, and the conduction bottom on S p. No bands along a path were calculated for this cell of 37 atoms.

S237, an ordered state, has 37 atoms in the cell that was calculated.
Relaxed:
P1; a 3.791, b 15.107, c 16.035, α 105.3, β 93.5, γ 91.2
Ca 0.488 0.140 0.499
Ca 0.539 0.571 0.311
Hf 0.064 0.454 0.564
Hf 0.028 0.700 0.042
Hf 0.056 0.846 0.512
Se 0.278 0.900 0.822
Se 0.110 0.243 0.981
Se 0.113 0.035 0.172
Se 0.511 0.158 0.165
Se 0.058 0.982 0.954
Se 0.944 0.065 0.711
Se 0.142 0.275 0.134
Se 0.729 0.110 0.939
S 0.078 0.721 0.362
S 0.075 0.525 0.428
S 0.789 0.618 0.159
S 0.029 0.027 0.569
S 0.994 0.606 0.885
S 0.029 0.285 0.586
S 0.080 0.031 0.309
S 0.993 0.766 0.767
S 0.950 0.299 0.717
S 0.301 0.821 0.311
S 0.000 0.501 0.182
S 0.588 0.575 0.616
S 0.546 0.737 0.537
S 0.282 0.403 0.357
S 0.550 0.807 0.130
S 0.626 0.191 0.719
S 0.279 0.669 0.810
S 0.948 0.158 0.380
S 0.603 0.469 0.677
S 0.523 0.577 0.034
S 0.539 0.908 0.426
S 0.522 0.358 0.460
S 0.522 0.794 0.995
S 0.601 0.865 0.628
Ca has 6 or 8 S at 2.73–3.04 Å; Hf has 8 S at 2.53–2.70 Å; Se has 0 to 2 S at 2.22–2.25 Å; S–S contacts of 2.04–2.11 Å; Se–Se contacts of 2.36–2.41 Å.
By those neighbours, the Ca polyhedra share faces with one another and form chains; the Hf polyhedra share faces with one another and form chains; no two Se share an anion. All the bonds between cations and anions together form isolated groups and sheets.
Volume 23.88 Å³/atom. Energy +19.1 meV/atom above DFT's lowest, where the learned potential had +18.4 above its own lowest of these.
On the final k-mesh, 6×2×2, the largest force is 0.051 eV/Å.
The gap is 0.71 eV, and the smallest direct one 0.73 eV.
The valence top lies at k = (0.167, 0.500, 0.500) in the calculated cell's axes, and is 45% Se p, 43% S p, 4% Ca d and 3% Se s. Its inverse masses along x, y and z are 0.05, 0.02 and -0.01 per electron mass.
The conduction bottom lies at k = (0.000, 0.500, 0.500) in the calculated cell's axes, and is 58% Hf d, 22% Hf s, 11% S p and 5% Se p. Its inverse masses along x, y and z are 2.11, 0.25 and 0.10 per electron mass.
The relaxation and the bands in r²SCAN+rVV10 took 2213 s on 16 CPU cores (AMD EPYC).
In our DFT code, on that code's own k-mesh, r²SCAN without rVV10 gives a gap of 0.72 eV and the hybrid with 17.2% exact exchange 1.66 eV. That share is 1/ε∞, with ε∞ = 5.82 from r²SCAN's linear response for S2, since this one's own ε∞ wasn't calculated. Adding the shift gives 1.65 eV.

S3, an ordered state, has 37 atoms in the cell that was calculated.
Its relaxation, from the learned potential's structure, with the volume in Å³/atom, the pressure in GPa, the largest force in eV/Å and the energy in meV/atom above the last step's:
24.984 +0.41 0.379 +1.86
25.487 +0.08 0.375 +1.84
25.280 +0.04 0.115 +0.17
25.208 +0.06 0.093 +0.23
25.201 +0.08 0.029 0.00
Relaxed:
P1; a 8.166, b 8.670, c 13.987, α 78.0, β 89.9, γ 74.6
Ca 0.260 0.797 0.458
Ca 0.866 0.320 0.469
Hf 0.839 0.050 0.288
Hf 0.604 0.526 0.692
Hf 0.773 0.770 0.496
Se 0.050 0.537 0.078
Se 0.502 0.626 0.047
Se 0.478 0.765 0.172
Se 0.272 0.287 0.099
Se 0.088 0.649 0.917
Se 0.299 0.797 0.923
Se 0.517 0.348 0.866
Se 0.046 0.012 0.028
S 0.682 0.022 0.140
S 0.721 0.463 0.864
S 0.287 0.678 0.677
S 0.692 0.342 0.291
S 0.030 0.587 0.439
S 0.858 0.727 0.322
S 0.540 0.994 0.378
S 0.653 0.818 0.665
S 0.954 0.305 0.281
S 0.658 0.071 0.863
S 0.158 0.962 0.270
S 0.860 0.103 0.789
S 0.319 0.469 0.625
S 0.186 0.305 0.711
S 0.589 0.576 0.500
S 0.922 0.986 0.477
S 0.192 0.193 0.979
S 0.318 0.100 0.671
S 0.245 0.127 0.520
S 0.877 0.631 0.670
S 0.265 0.717 0.264
S 0.823 0.181 0.093
S 0.749 0.244 0.655
S 0.432 0.199 0.436
Ca has 7 or 9 S at 2.74–3.26 Å; Hf has 7 or 8 S at 2.46–2.85 Å; Se has 0 to 2 S at 2.16–2.38 Å; S–S contacts of 1.99–2.18 Å; Se–Se contacts of 2.30–2.41 Å.
By those neighbours, the Ca polyhedra share corners and edges with one another and form sheets; the Hf polyhedra share faces with one another and form isolated groups; the Se polyhedra share corners with one another and form isolated groups. All the bonds between cations and anions together form isolated groups and sheets.

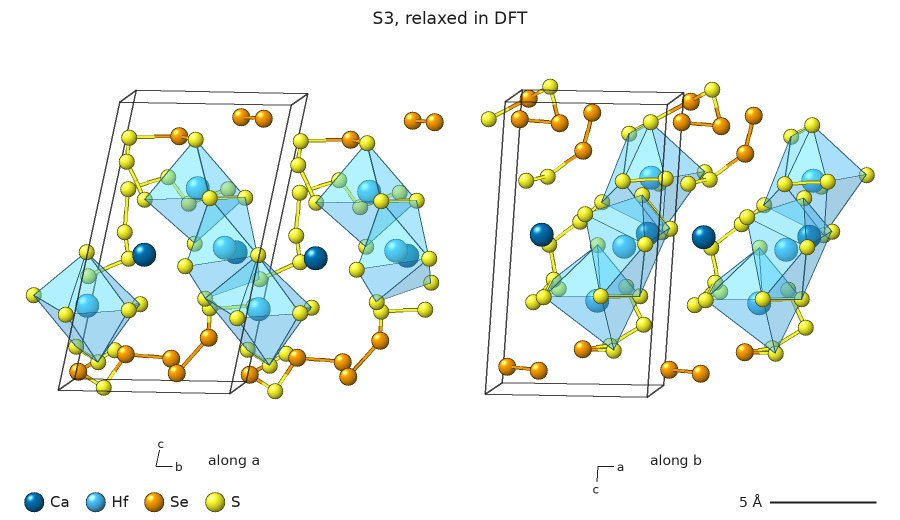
S3, relaxed in DFT, seen along a (left) and along b (right), with its conventional cell outlined. Polyhedra are drawn round Hf, and the bonds of Ca are left out.

Volume 25.20 Å³/atom. Energy +0.2 meV/atom above DFT's lowest, where the learned potential had +0.6 above its own lowest of these.
On the final k-mesh, 3×3×2, the largest force is 0.034 eV/Å.
The gap is 1.44 eV, and the smallest direct one 1.47 eV.
The valence top lies at k = (0.333, 0.333, 0.000) in the calculated cell's axes, and is 55% Se p, 34% S p and 5% Hf d. Its inverse masses along x, y and z are 0.06, -0.05 and 0.09 per electron mass.
The conduction bottom lies at k = (0.000, 0.000, 0.500) in the calculated cell's axes, and is 70% S p, 14% S s, 6% Hf d and 4% Se p. Its inverse masses along x, y and z are 0.57, 0.64 and 0.29 per electron mass.
The relaxation and the bands in r²SCAN+rVV10 took 2083 s on 16 CPU cores (AMD EPYC).
In our DFT code, on that code's own k-mesh, r²SCAN without rVV10 gives a gap of 1.43 eV and the hybrid with 17.2% exact exchange 2.46 eV. That share is 1/ε∞, with ε∞ = 5.82 from r²SCAN's linear response for S2, since this one's own ε∞ wasn't calculated. Adding the shift gives 2.47 eV.
The density of states per eV and atom, smeared by 0.1 eV, against the energy in eV from the valence top. An orbital's share counts only what lies in the atoms' spheres. Energies with no states are left out. Columns: total, S p, Ca d, Se p, Hf d.
-7.2: 0.12 0.03 0.00 0.00 0.00
-7.0: 0.14 0.04 0.00 0.00 0.00
-6.8: 0.01 0.00 0.00 0.00 0.00
-6.6: 0.19 0.05 0.00 0.00 0.00
-6.4: 0.11 0.03 0.00 0.00 0.00
-6.2: 0.25 0.06 0.00 0.01 0.00
-6.0: 0.40 0.09 0.00 0.03 0.00
-5.8: 0.51 0.09 0.00 0.08 0.00
-5.6: 0.54 0.10 0.00 0.08 0.00
-5.4: 0.39 0.07 0.00 0.05 0.00
-5.2: 0.56 0.11 0.00 0.05 0.01
-5.0: 0.66 0.13 0.00 0.06 0.01
-4.8: 0.62 0.12 0.00 0.06 0.01
-4.6: 0.62 0.12 0.00 0.08 0.01
-4.4: 0.70 0.13 0.00 0.07 0.01
-4.2: 0.65 0.12 0.00 0.08 0.01
-4.0: 0.69 0.13 0.00 0.09 0.01
-3.8: 0.66 0.12 0.00 0.08 0.01
-3.6: 0.67 0.12 0.00 0.09 0.02
-3.4: 0.68 0.12 0.00 0.09 0.02
-3.2: 0.53 0.10 0.00 0.06 0.02
-3.0: 0.51 0.11 0.00 0.04 0.02
-2.8: 0.60 0.13 0.00 0.04 0.03
-2.6: 0.55 0.12 0.00 0.04 0.02
-2.4: 0.58 0.12 0.00 0.04 0.03
-2.2: 0.64 0.13 0.00 0.06 0.03
-2.0: 0.65 0.14 0.00 0.06 0.02
-1.8: 0.63 0.14 0.00 0.06 0.02
-1.6: 0.71 0.16 0.00 0.06 0.03
-1.4: 0.75 0.16 0.00 0.09 0.03
-1.2: 0.81 0.17 0.00 0.11 0.03
-1.0: 0.77 0.16 0.00 0.10 0.03
-0.8: 0.64 0.13 0.00 0.09 0.02
-0.6: 0.57 0.11 0.00 0.11 0.01
-0.4: 0.46 0.08 0.00 0.10 0.01
-0.2: 0.51 0.09 0.00 0.12 0.01
0.0: 0.33 0.05 0.00 0.09 0.01
0.2: 0.02 0.00 0.00 0.01 0.00
1.4: 0.10 0.03 0.00 0.00 0.00
1.6: 0.22 0.05 0.00 0.01 0.00
1.8: 0.27 0.05 0.00 0.03 0.01
2.0: 0.56 0.08 0.00 0.09 0.03
2.2: 0.60 0.07 0.00 0.13 0.04
2.4: 0.59 0.08 0.01 0.10 0.04
2.6: 0.63 0.10 0.01 0.08 0.07
2.8: 0.73 0.11 0.01 0.08 0.10
3.0: 0.70 0.10 0.01 0.09 0.10
3.2: 0.67 0.10 0.01 0.10 0.08
3.4: 0.64 0.08 0.01 0.10 0.09
3.6: 0.68 0.09 0.01 0.09 0.09
3.8: 0.54 0.08 0.01 0.07 0.08
4.0: 0.46 0.07 0.01 0.07 0.06
4.2: 0.34 0.04 0.02 0.03 0.07
4.4: 0.38 0.04 0.04 0.01 0.09
4.6: 0.60 0.05 0.07 0.02 0.13
4.8: 0.74 0.06 0.11 0.02 0.18
5.0: 0.73 0.06 0.14 0.01 0.16

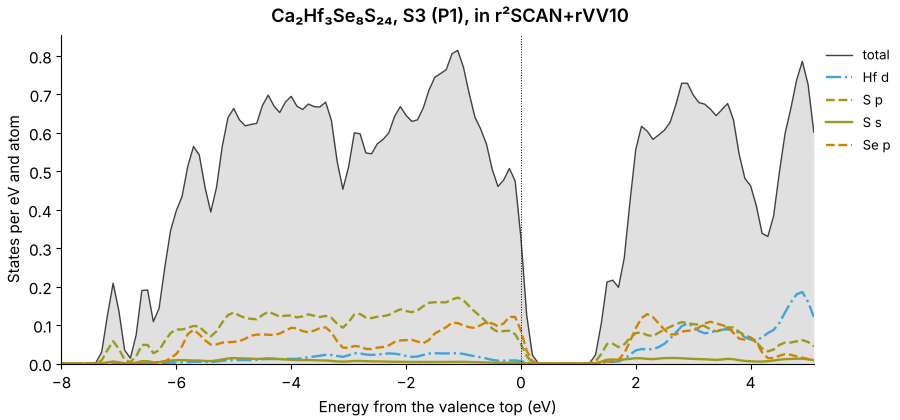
Density of states of S3, smeared by 0.1 eV. The gap on the k-mesh is 1.44 eV. The valence top has most weight on Se p, and the conduction bottom on S p. No bands along a path were calculated for this cell of 37 atoms.

S30, an ordered state, has 37 atoms in the cell that was calculated.
Its relaxation, from the learned potential's structure, with the volume in Å³/atom, the pressure in GPa, the largest force in eV/Å and the energy in meV/atom above the last step's:
25.188 +0.41 0.363 +1.69
25.695 +0.10 0.347 +1.46
25.523 +0.05 0.082 +0.12
25.481 +0.08 0.068 +0.08
25.504 +0.08 0.022 0.00
Relaxed:
P1; a 8.083, b 8.707, c 14.205, α 78.8, β 85.0, γ 74.3
Ca 0.292 0.801 0.458
Ca 0.908 0.312 0.461
Hf 0.897 0.043 0.295
Hf 0.603 0.534 0.687
Hf 0.797 0.760 0.492
Se 0.041 0.505 0.095
Se 0.538 0.715 0.075
Se 0.464 0.391 0.251
Se 0.929 0.198 0.001
Se 0.975 0.703 0.955
Se 0.315 0.889 0.984
Se 0.498 0.377 0.866
Se 0.319 0.088 0.716
S 0.682 0.019 0.184
S 0.686 0.515 0.855
S 0.287 0.684 0.670
S 0.744 0.336 0.283
S 0.072 0.582 0.428
S 0.905 0.727 0.319
S 0.558 0.991 0.402
S 0.658 0.822 0.657
S 0.119 0.212 0.294
S 0.659 0.104 0.867
S 0.220 0.975 0.273
S 0.864 0.130 0.782
S 0.322 0.461 0.634
S 0.178 0.328 0.739
S 0.614 0.565 0.497
S 0.946 0.979 0.478
S 0.920 0.979 0.118
S 0.223 0.743 0.898
S 0.259 0.110 0.558
S 0.883 0.634 0.662
S 0.415 0.652 0.220
S 0.144 0.283 0.034
S 0.760 0.251 0.652
S 0.459 0.178 0.478
Ca has 7 S at 2.79–3.22 Å; Hf has 7 S at 2.49–2.72 Å; Se has 1 or 2 S at 2.15–2.38 Å; S–S contacts of 2.00–2.16 Å; Se–Se contacts of 2.32–2.36 Å.
By those neighbours, the Ca polyhedra share corners and edges with one another and form sheets; the Hf polyhedra share edges and faces with one another and form isolated groups; the Se polyhedra share corners with one another and form isolated groups. All the bonds between cations and anions together form isolated groups and sheets.

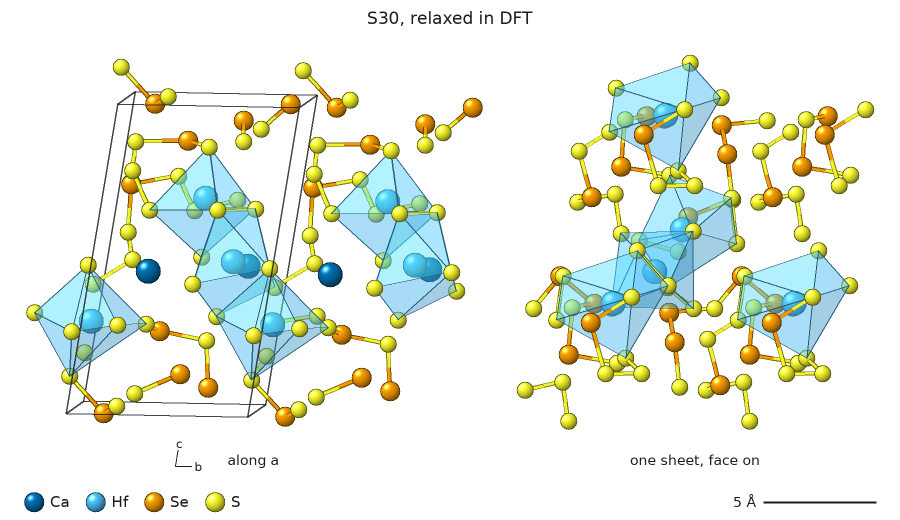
S30, relaxed in DFT, seen along a (left) and as one sheet, face on (right), with its conventional cell outlined. Polyhedra are drawn round Hf, and the bonds of Ca are left out.

Volume 25.50 Å³/atom. Energy +5.8 meV/atom above DFT's lowest, where the learned potential had +7.2 above its own lowest of these.
On the final k-mesh, 3×3×2, the largest force is 0.024 eV/Å.
The gap is 1.37 eV, and direct.
The valence top lies at k = (0.000, 0.000, 0.500) in the calculated cell's axes, and is 51% S p and 40% Se p. Its inverse masses along x, y and z are 0.05, 0.19 and 0.17 per electron mass.
The conduction bottom lies at k = (0.000, 0.000, 0.500) in the calculated cell's axes, and is 40% S p, 36% Se p, 7% S s, 6% Hf d and 4% Se s. Its inverse masses along x, y and z are 0.38, 0.18 and 0.23 per electron mass.
The relaxation and the bands in r²SCAN+rVV10 took 1900 s on 16 CPU cores (AMD EPYC).
In our DFT code, on that code's own k-mesh, r²SCAN without rVV10 gives a gap of 1.40 eV and the hybrid with 17.2% exact exchange 2.40 eV. That share is 1/ε∞, with ε∞ = 5.82 from r²SCAN's linear response for S2, since this one's own ε∞ wasn't calculated. Adding the shift gives 2.36 eV.
The density of states per eV and atom, smeared by 0.1 eV, against the energy in eV from the valence top. An orbital's share counts only what lies in the atoms' spheres. Energies with no states are left out. Columns: total, S p, Ca d, Se p, Hf d.
-7.0: 0.04 0.01 0.00 0.00 0.00
-6.8: 0.20 0.04 0.00 0.02 0.00
-6.6: 0.14 0.03 0.00 0.01 0.00
-6.4: 0.21 0.05 0.00 0.01 0.00
-6.2: 0.41 0.09 0.00 0.04 0.00
-6.0: 0.45 0.08 0.00 0.06 0.00
-5.8: 0.43 0.08 0.00 0.05 0.00
-5.6: 0.53 0.09 0.00 0.08 0.00
-5.4: 0.55 0.10 0.00 0.07 0.01
-5.2: 0.58 0.11 0.00 0.06 0.01
-5.0: 0.63 0.12 0.00 0.06 0.01
-4.8: 0.58 0.11 0.00 0.06 0.01
-4.6: 0.71 0.13 0.00 0.08 0.01
-4.4: 0.67 0.13 0.00 0.07 0.01
-4.2: 0.65 0.13 0.00 0.07 0.01
-4.0: 0.64 0.12 0.00 0.07 0.02
-3.8: 0.67 0.13 0.00 0.08 0.02
-3.6: 0.64 0.12 0.00 0.08 0.02
-3.4: 0.52 0.10 0.00 0.06 0.02
-3.2: 0.54 0.11 0.00 0.04 0.02
-3.0: 0.57 0.12 0.00 0.04 0.02
-2.8: 0.49 0.10 0.00 0.04 0.02
-2.6: 0.49 0.11 0.00 0.03 0.02
-2.4: 0.75 0.17 0.00 0.04 0.04
-2.2: 0.71 0.16 0.00 0.04 0.03
-2.0: 0.68 0.14 0.00 0.07 0.02
-1.8: 0.82 0.16 0.00 0.11 0.03
-1.6: 0.81 0.17 0.00 0.10 0.03
-1.4: 0.77 0.17 0.00 0.09 0.02
-1.2: 0.72 0.15 0.00 0.10 0.02
-1.0: 0.62 0.13 0.00 0.09 0.02
-0.8: 0.69 0.14 0.00 0.11 0.02
-0.6: 0.57 0.11 0.00 0.11 0.01
-0.4: 0.46 0.09 0.00 0.09 0.01
-0.2: 0.30 0.06 0.00 0.06 0.01
0.0: 0.23 0.04 0.00 0.05 0.00
0.2: 0.02 0.00 0.00 0.00 0.00
1.2: 0.02 0.00 0.00 0.00 0.00
1.4: 0.22 0.04 0.00 0.03 0.01
1.6: 0.20 0.03 0.00 0.03 0.01
1.8: 0.40 0.06 0.00 0.05 0.03
2.0: 0.47 0.07 0.00 0.07 0.03
2.2: 0.52 0.07 0.01 0.08 0.04
2.4: 0.58 0.08 0.01 0.07 0.06
2.6: 0.73 0.11 0.01 0.08 0.08
2.8: 0.79 0.11 0.01 0.10 0.10
3.0: 0.67 0.10 0.01 0.10 0.07
3.2: 0.68 0.10 0.01 0.10 0.07
3.4: 0.74 0.11 0.02 0.10 0.09
3.6: 0.69 0.10 0.02 0.09 0.09
3.8: 0.56 0.07 0.01 0.06 0.10
4.0: 0.39 0.05 0.01 0.05 0.06
4.2: 0.40 0.04 0.03 0.04 0.08
4.4: 0.54 0.05 0.07 0.03 0.11
4.6: 0.61 0.05 0.13 0.02 0.12
4.8: 0.67 0.05 0.15 0.01 0.14

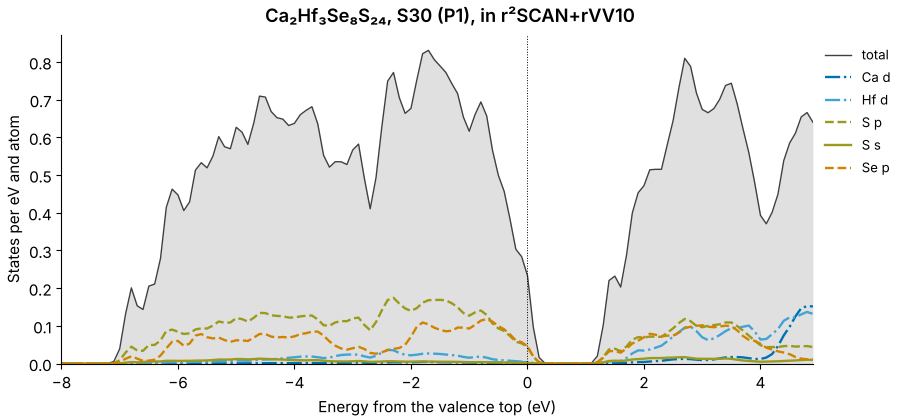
Density of states of S30, smeared by 0.1 eV. The gap on the k-mesh is 1.37 eV. The valence top has most weight on S p, and the conduction bottom on S p. No bands along a path were calculated for this cell of 37 atoms.

S4, an ordered state, has 37 atoms in the cell that was calculated.
Its relaxation, from the learned potential's structure, with the volume in Å³/atom, the pressure in GPa, the largest force in eV/Å and the energy in meV/atom above the last step's:
26.203 +0.39 0.357 +1.77
26.731 +0.10 0.349 +1.48
26.580 +0.05 0.085 +0.12
26.556 +0.07 0.048 +0.05
26.551 +0.07 0.027 0.00
Relaxed:
P1; a 8.204, b 8.686, c 14.922, α 74.0, β 83.3, γ 74.2
Ca 0.748 0.744 0.460
Ca 0.136 0.207 0.478
Hf 0.168 0.620 0.310
Hf 0.413 0.825 0.693
Hf 0.236 0.735 0.510
Se 0.917 0.352 0.083
Se 0.553 0.031 0.055
Se 0.764 0.009 0.255
Se 0.763 0.626 0.059
Se 0.860 0.288 0.947
Se 0.573 0.292 0.963
Se 0.492 0.883 0.857
Se 0.050 0.870 0.044
S 0.366 0.742 0.186
S 0.343 0.711 0.862
S 0.727 0.691 0.674
S 0.313 0.324 0.317
S 0.978 0.964 0.453
S 0.151 0.914 0.342
S 0.473 0.596 0.405
S 0.357 0.554 0.669
S 0.054 0.375 0.297
S 0.303 0.140 0.862
S 0.854 0.733 0.278
S 0.122 0.152 0.779
S 0.687 0.942 0.629
S 0.820 0.023 0.718
S 0.420 0.925 0.508
S 0.082 0.538 0.488
S 0.938 0.759 0.962
S 0.695 0.264 0.684
S 0.765 0.354 0.541
S 0.137 0.741 0.676
S 0.516 0.056 0.199
S 0.233 0.636 0.125
S 0.257 0.133 0.656
S 0.579 0.346 0.462
Ca has 7 S at 2.75–3.24 Å; Hf has 7 or 8 S at 2.49–2.95 Å; Se has 0 to 2 S at 2.15–2.36 Å; S–S contacts of 2.00–2.17 Å; Se–Se contacts of 2.32–2.37 Å.
By those neighbours, the Ca polyhedra share corners and edges with one another and form sheets; the Hf polyhedra share faces with one another and form isolated groups; the Se polyhedra share corners with one another and form isolated groups. All the bonds between cations and anions together form isolated groups and sheets.

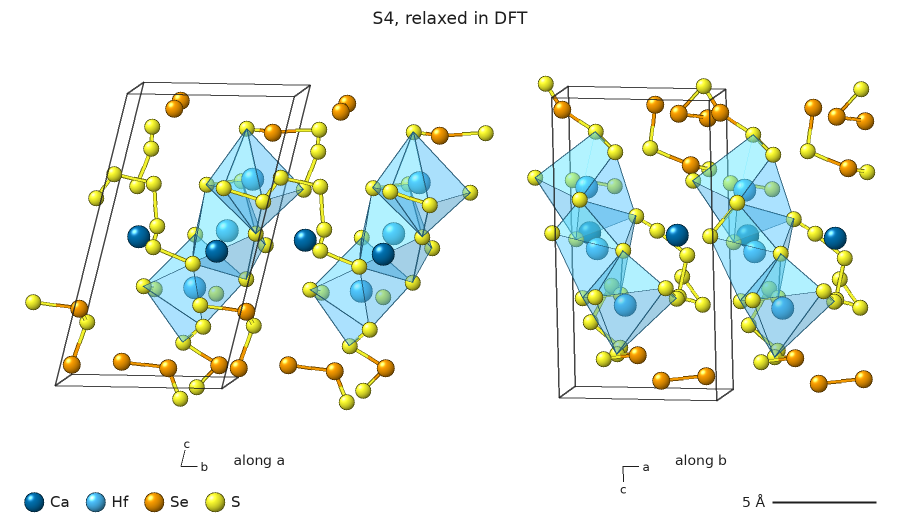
S4, relaxed in DFT, seen along a (left) and along b (right), with its conventional cell outlined. Polyhedra are drawn round Hf, and the bonds of Ca are left out.

Volume 26.55 Å³/atom. Energy +2.8 meV/atom above DFT's lowest, where the learned potential had +1.1 above its own lowest of these.
On the final k-mesh, 3×3×2, the largest force is 0.026 eV/Å.
The gap is 1.46 eV, and the smallest direct one 1.53 eV.
The valence top lies at k = (-0.333, 0.333, 0.500) in the calculated cell's axes, and is 62% Se p, 29% S p and 3% Hf d. Its inverse masses along x, y and z are 0.25, 0.32 and 0.08 per electron mass.
The conduction bottom lies at k = (0.000, 0.000, 0.500) in the calculated cell's axes, and is 70% S p, 14% S s, 6% Hf d and 4% Se p. Its inverse masses along x, y and z are 0.62, 0.56 and 0.16 per electron mass.
The relaxation and the bands in r²SCAN+rVV10 took 2140 s on 16 CPU cores (AMD EPYC).
In our DFT code, on that code's own k-mesh, r²SCAN without rVV10 gives a gap of 1.49 eV and the hybrid with 17.2% exact exchange 2.54 eV. That share is 1/ε∞, with ε∞ = 5.82 from r²SCAN's linear response for S2, since this one's own ε∞ wasn't calculated. Adding the shift gives 2.51 eV.
The density of states per eV and atom, smeared by 0.1 eV, against the energy in eV from the valence top. An orbital's share counts only what lies in the atoms' spheres. Energies with no states are left out. Columns: total, S p, Ca d, Se p, Hf d.
-7.4: 0.01 0.00 0.00 0.00 0.00
-7.2: 0.16 0.05 0.00 0.00 0.00
-7.0: 0.10 0.03 0.00 0.00 0.00
-6.8: 0.03 0.01 0.00 0.00 0.00
-6.6: 0.21 0.05 0.00 0.00 0.00
-6.4: 0.12 0.03 0.00 0.00 0.00
-6.2: 0.38 0.09 0.00 0.02 0.00
-6.0: 0.26 0.06 0.00 0.01 0.00
-5.8: 0.40 0.07 0.00 0.06 0.00
-5.6: 0.51 0.09 0.00 0.08 0.00
-5.4: 0.50 0.09 0.00 0.06 0.00
-5.2: 0.55 0.10 0.00 0.06 0.01
-5.0: 0.65 0.13 0.00 0.06 0.01
-4.8: 0.65 0.13 0.00 0.06 0.01
-4.6: 0.69 0.13 0.00 0.08 0.01
-4.4: 0.67 0.13 0.00 0.08 0.01
-4.2: 0.60 0.11 0.00 0.08 0.01
-4.0: 0.62 0.11 0.00 0.08 0.01
-3.8: 0.77 0.13 0.00 0.11 0.02
-3.6: 0.80 0.15 0.00 0.10 0.03
-3.4: 0.54 0.10 0.00 0.07 0.02
-3.2: 0.57 0.11 0.00 0.06 0.02
-3.0: 0.51 0.11 0.00 0.04 0.02
-2.8: 0.48 0.10 0.00 0.03 0.02
-2.6: 0.47 0.11 0.00 0.02 0.02
-2.4: 0.73 0.16 0.00 0.04 0.03
-2.2: 0.64 0.14 0.00 0.04 0.03
-2.0: 0.57 0.13 0.00 0.04 0.02
-1.8: 0.70 0.15 0.00 0.06 0.02
-1.6: 0.80 0.16 0.00 0.09 0.03
-1.4: 0.86 0.18 0.00 0.10 0.03
-1.2: 0.83 0.17 0.00 0.11 0.03
-1.0: 0.71 0.15 0.00 0.10 0.02
-0.8: 0.65 0.13 0.00 0.10 0.02
-0.6: 0.56 0.10 0.00 0.12 0.01
-0.4: 0.47 0.09 0.00 0.10 0.01
-0.2: 0.42 0.07 0.00 0.10 0.01
0.0: 0.27 0.04 0.00 0.07 0.00
0.2: 0.01 0.00 0.00 0.00 0.00
1.4: 0.09 0.02 0.00 0.00 0.00
1.6: 0.21 0.05 0.00 0.01 0.01
1.8: 0.31 0.06 0.00 0.03 0.02
2.0: 0.45 0.08 0.00 0.04 0.03
2.2: 0.49 0.07 0.00 0.08 0.03
2.4: 0.59 0.09 0.01 0.08 0.04
2.6: 0.77 0.11 0.01 0.10 0.08
2.8: 0.82 0.11 0.01 0.11 0.11
3.0: 0.73 0.09 0.01 0.12 0.10
3.2: 0.69 0.09 0.01 0.11 0.09
3.4: 0.62 0.09 0.01 0.07 0.09
3.6: 0.61 0.10 0.01 0.07 0.07
3.8: 0.69 0.10 0.01 0.12 0.07
4.0: 0.45 0.06 0.01 0.07 0.05
4.2: 0.37 0.04 0.02 0.03 0.07
4.4: 0.47 0.04 0.05 0.02 0.10
4.6: 0.67 0.05 0.09 0.02 0.16
4.8: 0.77 0.06 0.14 0.01 0.18
5.0: 0.67 0.05 0.16 0.01 0.13

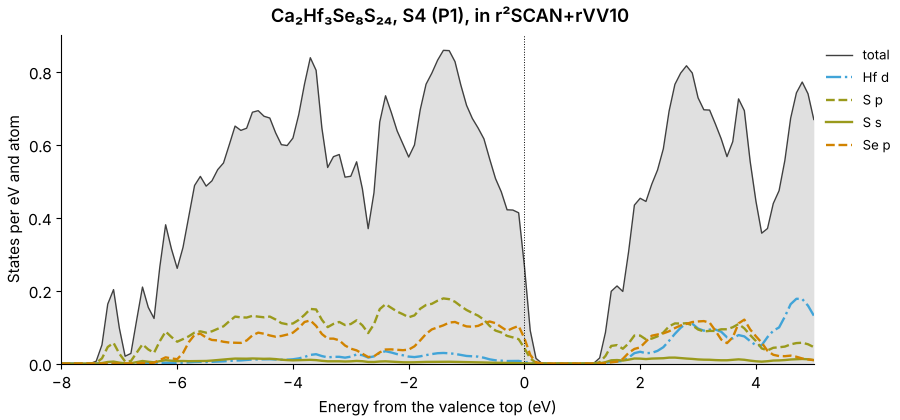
Density of states of S4, smeared by 0.1 eV. The gap on the k-mesh is 1.46 eV. The valence top has most weight on Se p, and the conduction bottom on S p. No bands along a path were calculated for this cell of 37 atoms.

S5, an ordered state, has 37 atoms in the cell that was calculated.
Its relaxation, from the learned potential's structure, with the volume in Å³/atom, the pressure in GPa, the largest force in eV/Å and the energy in meV/atom above the last step's:
24.681 +0.44 0.366 +1.78
25.178 +0.12 0.367 +1.71
24.981 +0.05 0.098 +0.07
24.929 +0.08 0.038 0.00
Relaxed:
P1; a 8.074, b 8.576, c 14.188, α 77.5, β 89.1, γ 74.3
Ca 0.240 0.810 0.471
Ca 0.865 0.323 0.473
Hf 0.819 0.070 0.301
Hf 0.591 0.526 0.695
Hf 0.756 0.770 0.497
Se 0.033 0.525 0.086
Se 0.503 0.651 0.027
Se 0.396 0.501 0.268
Se 0.265 0.277 0.099
Se 0.058 0.640 0.925
Se 0.259 0.801 0.925
Se 0.508 0.345 0.869
Se 0.021 0.008 0.040
S 0.652 0.044 0.159
S 0.714 0.463 0.864
S 0.271 0.682 0.686
S 0.679 0.375 0.299
S 0.022 0.595 0.436
S 0.845 0.746 0.323
S 0.518 0.010 0.391
S 0.640 0.820 0.666
S 0.057 0.223 0.308
S 0.650 0.066 0.865
S 0.138 0.985 0.284
S 0.853 0.097 0.790
S 0.299 0.470 0.636
S 0.170 0.306 0.727
S 0.571 0.576 0.504
S 0.900 0.991 0.488
S 0.173 0.184 0.983
S 0.304 0.096 0.690
S 0.232 0.130 0.540
S 0.865 0.631 0.668
S 0.430 0.721 0.166
S 0.809 0.190 0.108
S 0.740 0.242 0.658
S 0.428 0.203 0.463
Ca has 7 or 8 S at 2.74–3.25 Å; Hf has 7 or 8 S at 2.45–2.85 Å; Se has 0 to 2 S at 2.16–2.37 Å; S–S contacts of 1.99–2.17 Å; Se–Se contacts of 2.31–2.40 Å.
By those neighbours, the Ca polyhedra share corners and edges with one another and form sheets; the Hf polyhedra share faces with one another and form isolated groups; the Se polyhedra share corners with one another and form isolated groups. All the bonds between cations and anions together form isolated groups and sheets.

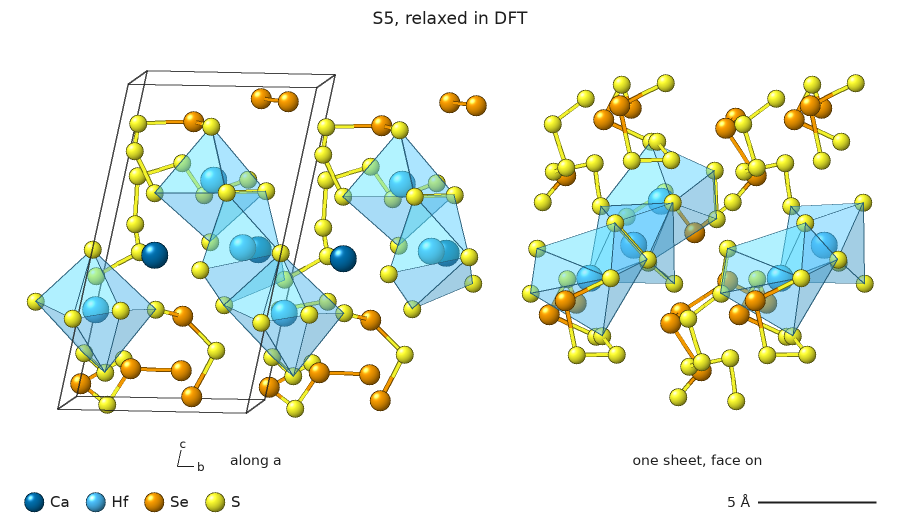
S5, relaxed in DFT, seen along a (left) and as one sheet, face on (right), with its conventional cell outlined. Polyhedra are drawn round Hf, and the bonds of Ca are left out.

Volume 24.93 Å³/atom. Energy +1.5 meV/atom above DFT's lowest, where the learned potential had +1.6 above its own lowest of these.
On the final k-mesh, 3×3×2, the largest force is 0.048 eV/Å.
The gap is 1.33 eV, and the smallest direct one 1.39 eV.
The valence top lies at k = (0.000, 0.333, 0.000) in the calculated cell's axes, and is 62% Se p, 29% S p and 3% Hf d. Its inverse masses along x, y and z are 0.21, 0.25 and 0.36 per electron mass.
The conduction bottom lies at k = (0.000, 0.000, 0.000) in the calculated cell's axes, and is 67% S p, 12% S s, 7% Hf d, 7% Se p and 4% Ca d. Its inverse masses along x, y and z are 0.36, 0.51 and 0.07 per electron mass.
The relaxation and the bands in r²SCAN+rVV10 took 1929 s on 16 CPU cores (AMD EPYC).
In our DFT code, on that code's own k-mesh, r²SCAN without rVV10 gives a gap of 1.30 eV and the hybrid with 17.2% exact exchange 2.31 eV. That share is 1/ε∞, with ε∞ = 5.82 from r²SCAN's linear response for S2, since this one's own ε∞ wasn't calculated. Adding the shift gives 2.34 eV.
The density of states per eV and atom, smeared by 0.1 eV, against the energy in eV from the valence top. An orbital's share counts only what lies in the atoms' spheres. Energies with no states are left out. Columns: total, S p, Ca d, Se p, Hf d.
-7.4: 0.08 0.02 0.00 0.00 0.00
-7.2: 0.18 0.05 0.00 0.00 0.00
-7.0: 0.02 0.00 0.00 0.00 0.00
-6.8: 0.16 0.04 0.00 0.00 0.00
-6.6: 0.15 0.04 0.00 0.00 0.00
-6.4: 0.22 0.05 0.00 0.00 0.00
-6.2: 0.35 0.08 0.00 0.02 0.00
-6.0: 0.37 0.07 0.00 0.04 0.00
-5.8: 0.48 0.08 0.00 0.07 0.00
-5.6: 0.45 0.08 0.00 0.06 0.00
-5.4: 0.55 0.10 0.00 0.07 0.01
-5.2: 0.66 0.13 0.00 0.07 0.01
-5.0: 0.63 0.12 0.00 0.06 0.01
-4.8: 0.68 0.13 0.00 0.08 0.01
-4.6: 0.76 0.15 0.00 0.08 0.01
-4.4: 0.63 0.12 0.00 0.07 0.01
-4.2: 0.60 0.11 0.00 0.07 0.01
-4.0: 0.70 0.13 0.00 0.10 0.02
-3.8: 0.73 0.13 0.00 0.10 0.02
-3.6: 0.58 0.11 0.00 0.08 0.02
-3.4: 0.58 0.11 0.00 0.08 0.02
-3.2: 0.54 0.11 0.00 0.04 0.03
-3.0: 0.61 0.13 0.00 0.04 0.02
-2.8: 0.43 0.10 0.00 0.02 0.01
-2.6: 0.51 0.11 0.00 0.03 0.02
-2.4: 0.68 0.15 0.00 0.05 0.03
-2.2: 0.64 0.14 0.00 0.05 0.02
-2.0: 0.69 0.15 0.00 0.05 0.03
-1.8: 0.68 0.15 0.00 0.05 0.02
-1.6: 0.77 0.16 0.00 0.09 0.03
-1.4: 0.84 0.18 0.00 0.09 0.03
-1.2: 0.74 0.16 0.00 0.08 0.02
-1.0: 0.63 0.13 0.00 0.10 0.02
-0.8: 0.63 0.12 0.00 0.11 0.02
-0.6: 0.47 0.09 0.00 0.09 0.01
-0.4: 0.57 0.09 0.00 0.14 0.01
-0.2: 0.27 0.04 0.00 0.09 0.00
0.0: 0.18 0.03 0.00 0.05 0.00
0.2: 0.01 0.00 0.00 0.00 0.00
1.2: 0.05 0.01 0.00 0.00 0.00
1.4: 0.23 0.05 0.00 0.01 0.01
1.6: 0.18 0.03 0.00 0.02 0.01
1.8: 0.51 0.07 0.00 0.08 0.03
2.0: 0.55 0.08 0.00 0.08 0.04
2.2: 0.54 0.08 0.01 0.08 0.04
2.4: 0.75 0.11 0.01 0.10 0.07
2.6: 0.74 0.11 0.01 0.10 0.08
2.8: 0.65 0.09 0.01 0.09 0.09
3.0: 0.64 0.09 0.01 0.10 0.07
3.2: 0.67 0.10 0.01 0.11 0.07
3.4: 0.65 0.09 0.01 0.09 0.08
3.6: 0.63 0.10 0.01 0.08 0.08
3.8: 0.49 0.07 0.01 0.06 0.07
4.0: 0.39 0.04 0.02 0.05 0.06
4.2: 0.56 0.05 0.06 0.04 0.12
4.4: 0.62 0.05 0.09 0.02 0.14
4.6: 0.67 0.05 0.12 0.02 0.16
4.8: 0.68 0.05 0.13 0.01 0.16

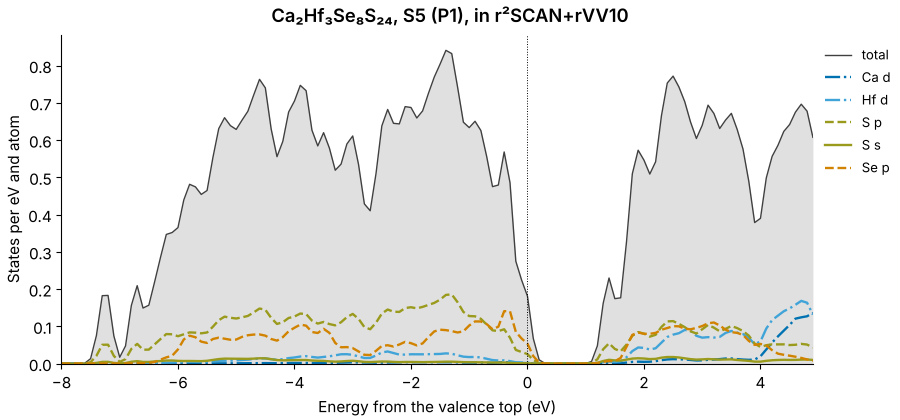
Density of states of S5, smeared by 0.1 eV. The gap on the k-mesh is 1.33 eV. The valence top has most weight on Se p, and the conduction bottom on S p. No bands along a path were calculated for this cell of 37 atoms.

S546, an ordered state, has 37 atoms in the cell that was calculated.
Relaxed:
P1; a 8.496, b 10.075, c 12.640, α 91.6, β 100.4, γ 113.9
Ca 0.792 0.183 0.963
Ca 0.199 0.086 0.153
Hf 0.732 0.606 0.899
Hf 0.976 0.948 0.851
Hf 0.363 0.267 0.870
Se 0.587 0.447 0.188
Se 0.067 0.124 0.698
Se 0.355 0.517 0.630
Se 0.195 0.603 0.048
Se 0.452 0.237 0.677
Se 0.338 0.988 0.901
Se 0.790 0.243 0.499
Se 0.253 0.274 0.417
S 0.493 0.165 0.039
S 0.676 0.349 0.817
S 0.908 0.492 0.031
S 0.716 0.864 0.949
S 0.004 0.708 0.809
S 0.512 0.502 0.020
S 0.593 0.187 0.347
S 0.258 0.695 0.618
S 0.926 0.832 0.040
S 0.908 0.140 0.194
S 0.117 0.198 0.970
S 0.802 0.064 0.740
S 0.345 0.100 0.385
S 0.034 0.610 0.501
S 0.289 0.765 0.319
S 0.144 0.315 0.252
S 0.438 0.654 0.369
S 0.770 0.703 0.718
S 0.806 0.810 0.291
S 0.387 0.519 0.810
S 0.824 0.464 0.559
S 0.699 0.795 0.427
S 0.303 0.809 0.159
S 0.841 0.623 0.261
Ca has 6 or 7 S at 2.69–3.06 Å; Hf has 5 to 8 S at 2.50–2.72 Å; Se has 1 or 2 S at 2.18–2.26 Å; S–S contacts of 2.03–2.09 Å.
By those neighbours, the Ca polyhedra share corners and edges with one another and form chains; the Hf polyhedra share corners and faces with one another and form chains; no two Se share an anion. All the bonds between cations and anions together form isolated groups and sheets.
Volume 26.12 Å³/atom. Energy +25.5 meV/atom above DFT's lowest, where the learned potential had +25.5 above its own lowest of these.
On the final k-mesh, 3×3×2, the largest force is 0.055 eV/Å.
The gap is 1.49 eV, and the smallest direct one 1.52 eV.
The valence top lies at k = (0.000, 0.000, 0.500) in the calculated cell's axes, and is 45% Se p, 45% S p and 5% Hf d. Its inverse masses along x, y and z are 0.20, 0.15 and 0.20 per electron mass.
The conduction bottom lies at k = (0.000, 0.333, 0.500) in the calculated cell's axes, and is 50% Se p, 22% S p, 12% Hf d, 8% S s and 4% Se s. Its inverse masses along x, y and z are 0.12, 0.15 and 1.87 per electron mass.
The relaxation and the bands in r²SCAN+rVV10 took 2706 s on 16 CPU cores (Intel(R) Xeon(R) Processor @ 2.80GHz).
In our DFT code, on that code's own k-mesh, r²SCAN without rVV10 gives a gap of 1.48 eV and the hybrid with 17.2% exact exchange 2.51 eV. That share is 1/ε∞, with ε∞ = 5.82 from r²SCAN's linear response for S2, since this one's own ε∞ wasn't calculated. Adding the shift gives 2.52 eV.

S6, an ordered state, has 37 atoms in the cell that was calculated.
Its relaxation, from the learned potential's structure, with the volume in Å³/atom, the pressure in GPa, the largest force in eV/Å and the energy in meV/atom above the last step's:
25.009 +0.43 0.366 +1.87
25.512 +0.09 0.350 +1.69
25.373 0.00 0.088 +0.21
25.262 +0.11 0.098 +0.19
25.302 +0.07 0.018 0.00
Relaxed:
P1; a 8.623, b 8.850, c 13.789, α 72.1, β 85.0, γ 69.3
Ca 0.204 0.778 0.476
Ca 0.824 0.336 0.466
Hf 0.799 0.096 0.291
Hf 0.583 0.492 0.700
Hf 0.734 0.780 0.501
Se 0.005 0.676 0.057
Se 0.518 0.699 0.061
Se 0.247 0.766 0.259
Se 0.183 0.411 0.152
Se 0.157 0.746 0.912
Se 0.313 0.901 0.938
Se 0.492 0.270 0.870
Se 0.894 0.075 0.085
S 0.640 0.136 0.139
S 0.606 0.445 0.887
S 0.261 0.614 0.688
S 0.611 0.374 0.315
S 0.993 0.589 0.443
S 0.838 0.766 0.320
S 0.517 0.018 0.370
S 0.597 0.788 0.680
S 0.844 0.375 0.256
S 0.699 0.018 0.878
S 0.125 0.012 0.291
S 0.742 0.039 0.729
S 0.341 0.422 0.619
S 0.179 0.285 0.701
S 0.559 0.602 0.502
S 0.864 0.991 0.492
S 0.187 0.263 0.044
S 0.269 0.064 0.668
S 0.195 0.113 0.515
S 0.829 0.602 0.685
S 0.473 0.817 0.182
S 0.958 0.313 0.996
S 0.834 0.238 0.685
S 0.358 0.212 0.424
Ca has 7 S at 2.71–3.14 Å; Hf has 7 S at 2.47–2.80 Å; Se has 0 to 2 S at 2.16–2.32 Å; S–S contacts of 1.99–2.18 Å; Se–Se contacts of 2.33–2.38 Å.
By those neighbours, the Ca polyhedra share corners and edges with one another and form sheets; the Hf polyhedra share faces with one another and form isolated groups; the Se polyhedra share corners with one another and form isolated groups. All the bonds between cations and anions together form isolated groups and sheets.

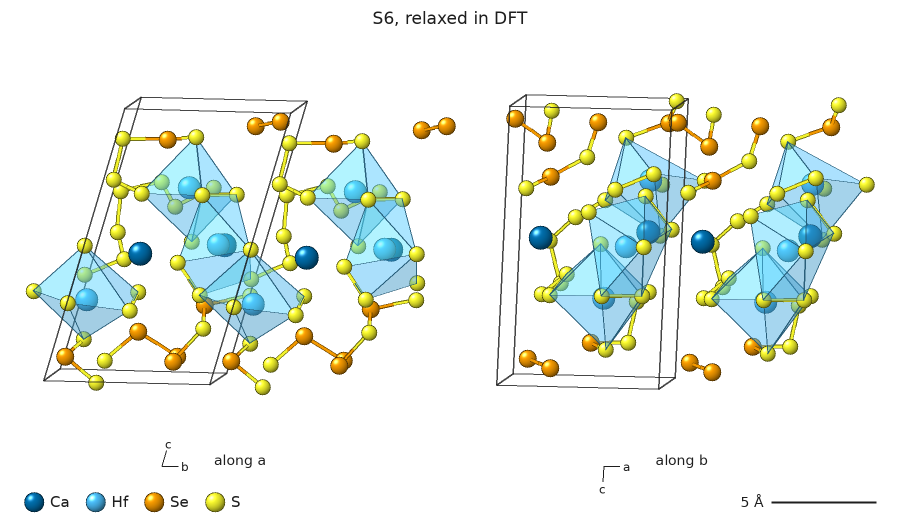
S6, relaxed in DFT, seen along a (left) and along b (right), with its conventional cell outlined. Polyhedra are drawn round Hf, and the bonds of Ca are left out.

Volume 25.30 Å³/atom. Energy +1.9 meV/atom above DFT's lowest, where the learned potential had +2.1 above its own lowest of these.
On the final k-mesh, 3×3×2, the largest force is 0.034 eV/Å.
The gap is 1.52 eV, and direct to within 0.005 eV.
The valence top lies at k = (0.333, 0.333, 0.500) in the calculated cell's axes, and is 64% Se p, 28% S p and 3% Ca d. Its inverse masses along x, y and z are 0.07, 0.44 and 0.27 per electron mass.
The conduction bottom lies at k = (0.000, 0.000, 0.500) in the calculated cell's axes, and is 61% S p, 12% S s, 10% Se p and 9% Hf d. Its inverse masses along x, y and z are 0.57, 0.51 and 0.25 per electron mass.
The relaxation and the bands in r²SCAN+rVV10 took 1840 s on 16 CPU cores (AMD EPYC).
In our DFT code, on that code's own k-mesh, r²SCAN without rVV10 gives a gap of 1.52 eV and the hybrid with 17.2% exact exchange 2.55 eV. That share is 1/ε∞, with ε∞ = 5.82 from r²SCAN's linear response for S2, since this one's own ε∞ wasn't calculated. Adding the shift gives 2.55 eV.
The density of states per eV and atom, smeared by 0.1 eV, against the energy in eV from the valence top. An orbital's share counts only what lies in the atoms' spheres. Energies with no states are left out. Columns: total, S p, Ca d, Se p, Hf d.
-7.4: 0.08 0.02 0.00 0.00 0.00
-7.2: 0.18 0.05 0.00 0.00 0.00
-7.0: 0.01 0.00 0.00 0.00 0.00
-6.8: 0.08 0.02 0.00 0.00 0.00
-6.6: 0.18 0.05 0.00 0.00 0.00
-6.4: 0.22 0.05 0.00 0.01 0.00
-6.2: 0.32 0.07 0.00 0.02 0.00
-6.0: 0.37 0.07 0.00 0.05 0.00
-5.8: 0.40 0.08 0.00 0.04 0.00
-5.6: 0.59 0.11 0.00 0.08 0.01
-5.4: 0.53 0.10 0.00 0.06 0.01
-5.2: 0.58 0.11 0.00 0.06 0.01
-5.0: 0.72 0.13 0.00 0.09 0.01
-4.8: 0.61 0.11 0.00 0.07 0.01
-4.6: 0.57 0.11 0.00 0.06 0.01
-4.4: 0.69 0.13 0.00 0.08 0.01
-4.2: 0.62 0.11 0.00 0.08 0.01
-4.0: 0.58 0.10 0.00 0.08 0.01
-3.8: 0.77 0.13 0.00 0.11 0.02
-3.6: 0.75 0.13 0.00 0.11 0.02
-3.4: 0.59 0.11 0.00 0.07 0.02
-3.2: 0.53 0.10 0.00 0.05 0.02
-3.0: 0.57 0.12 0.00 0.04 0.03
-2.8: 0.45 0.10 0.00 0.03 0.02
-2.6: 0.51 0.11 0.00 0.03 0.02
-2.4: 0.71 0.15 0.00 0.05 0.03
-2.2: 0.66 0.15 0.00 0.05 0.02
-2.0: 0.75 0.16 0.00 0.07 0.02
-1.8: 0.80 0.17 0.00 0.08 0.03
-1.6: 0.81 0.17 0.00 0.09 0.03
-1.4: 0.77 0.17 0.00 0.08 0.03
-1.2: 0.79 0.16 0.00 0.11 0.02
-1.0: 0.67 0.15 0.00 0.08 0.02
-0.8: 0.51 0.10 0.00 0.08 0.02
-0.6: 0.52 0.09 0.00 0.12 0.01
-0.4: 0.41 0.08 0.00 0.08 0.01
-0.2: 0.36 0.07 0.00 0.08 0.00
0.0: 0.20 0.03 0.00 0.06 0.00
0.2: 0.01 0.00 0.00 0.00 0.00
1.4: 0.07 0.01 0.00 0.00 0.00
1.6: 0.35 0.07 0.00 0.02 0.02
1.8: 0.44 0.07 0.00 0.05 0.02
2.0: 0.49 0.08 0.00 0.07 0.02
2.2: 0.57 0.08 0.01 0.08 0.04
2.4: 0.75 0.10 0.01 0.11 0.08
2.6: 0.72 0.10 0.01 0.10 0.09
2.8: 0.77 0.11 0.01 0.11 0.10
3.0: 0.73 0.11 0.01 0.10 0.08
3.2: 0.63 0.09 0.01 0.10 0.08
3.4: 0.61 0.08 0.01 0.10 0.09
3.6: 0.56 0.09 0.01 0.07 0.07
3.8: 0.51 0.08 0.01 0.06 0.08
4.0: 0.44 0.06 0.01 0.04 0.10
4.2: 0.48 0.05 0.03 0.03 0.13
4.4: 0.56 0.05 0.06 0.02 0.12
4.6: 0.53 0.05 0.07 0.02 0.11
4.8: 0.62 0.05 0.12 0.02 0.12

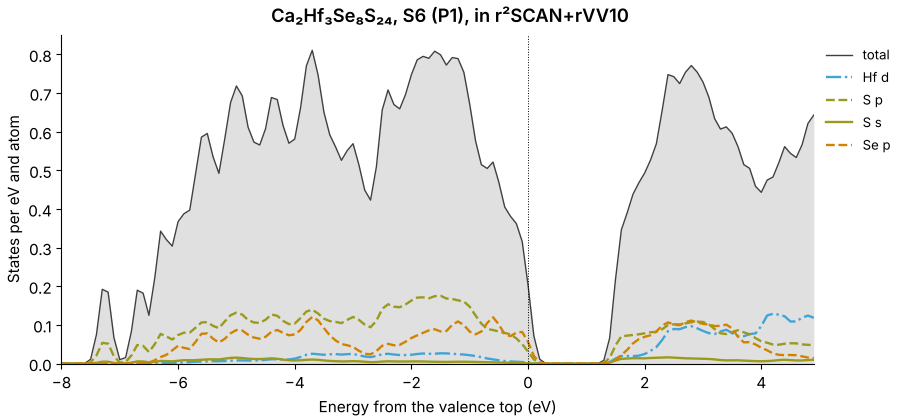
Density of states of S6, smeared by 0.1 eV. The gap on the k-mesh is 1.52 eV. The valence top has most weight on Se p, and the conduction bottom on S p. No bands along a path were calculated for this cell of 37 atoms.

S7, an ordered state, has 37 atoms in the cell that was calculated.
Its relaxation, from the learned potential's structure, with the volume in Å³/atom, the pressure in GPa, the largest force in eV/Å and the energy in meV/atom above the last step's:
24.716 +0.43 0.365 +1.81
25.213 +0.12 0.368 +1.78
25.056 +0.03 0.121 +0.17
24.936 +0.09 0.059 +0.17
24.986 +0.07 0.013 0.00
Relaxed:
P1; a 8.069, b 8.588, c 14.207, α 77.4, β 89.1, γ 74.4
Ca 0.252 0.813 0.465
Ca 0.877 0.326 0.466
Hf 0.831 0.073 0.294
Hf 0.603 0.527 0.688
Hf 0.769 0.772 0.490
Se 0.046 0.527 0.080
Se 0.514 0.660 0.016
Se 0.441 0.726 0.167
Se 0.279 0.280 0.092
Se 0.070 0.640 0.919
Se 0.265 0.807 0.918
Se 0.522 0.346 0.862
Se 0.030 0.014 0.033
S 0.664 0.048 0.152
S 0.730 0.461 0.855
S 0.284 0.682 0.679
S 0.690 0.378 0.291
S 0.035 0.598 0.429
S 0.858 0.748 0.316
S 0.529 0.011 0.385
S 0.652 0.820 0.659
S 0.067 0.227 0.301
S 0.661 0.067 0.857
S 0.149 0.989 0.278
S 0.864 0.098 0.782
S 0.312 0.470 0.629
S 0.182 0.306 0.721
S 0.583 0.578 0.497
S 0.910 0.994 0.481
S 0.188 0.186 0.978
S 0.316 0.097 0.683
S 0.244 0.132 0.534
S 0.878 0.633 0.661
S 0.426 0.493 0.262
S 0.820 0.197 0.102
S 0.752 0.244 0.650
S 0.440 0.204 0.456
Ca has 7 or 8 S at 2.75–3.26 Å; Hf has 7 or 8 S at 2.45–2.86 Å; Se has 0 to 2 S at 2.16–2.37 Å; S–S contacts of 1.99–2.17 Å; Se–Se contacts of 2.31–2.40 Å.
By those neighbours, the Ca polyhedra share corners and edges with one another and form sheets; the Hf polyhedra share faces with one another and form isolated groups; the Se polyhedra share corners with one another and form isolated groups. All the bonds between cations and anions together form isolated groups and sheets.

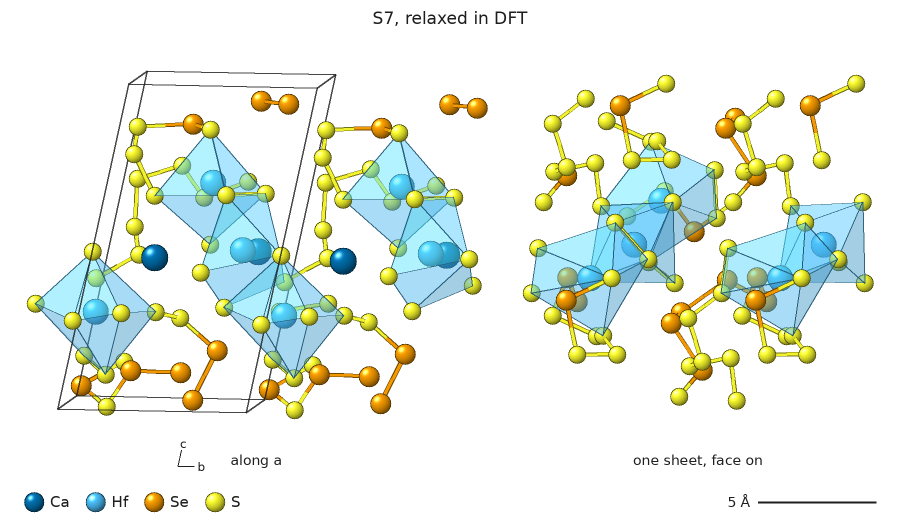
S7, relaxed in DFT, seen along a (left) and as one sheet, face on (right), with its conventional cell outlined. Polyhedra are drawn round Hf, and the bonds of Ca are left out.

Volume 24.99 Å³/atom. Energy +2.6 meV/atom above DFT's lowest, where the learned potential had +2.9 above its own lowest of these.
On the final k-mesh, 3×3×2, the largest force is 0.023 eV/Å.
The gap is 1.35 eV, and the smallest direct one 1.41 eV.
The valence top lies at k = (0.000, 0.333, 0.000) in the calculated cell's axes, and is 63% Se p, 28% S p and 3% Hf d. Its inverse masses along x, y and z are 0.21, 0.30 and 0.34 per electron mass.
The conduction bottom lies at k = (0.000, 0.000, 0.000) in the calculated cell's axes, and is 66% S p, 12% S s, 7% Hf d, 7% Se p and 4% Ca d. Its inverse masses along x, y and z are 0.36, 0.58 and 0.07 per electron mass.
The relaxation and the bands in r²SCAN+rVV10 took 2312 s on 16 CPU cores (AMD EPYC).
In our DFT code, on that code's own k-mesh, r²SCAN without rVV10 gives a gap of 1.31 eV and the hybrid with 17.2% exact exchange 2.33 eV. That share is 1/ε∞, with ε∞ = 5.82 from r²SCAN's linear response for S2, since this one's own ε∞ wasn't calculated. Adding the shift gives 2.36 eV.
The density of states per eV and atom, smeared by 0.1 eV, against the energy in eV from the valence top. An orbital's share counts only what lies in the atoms' spheres. Energies with no states are left out. Columns: total, S p, Ca d, Se p, Hf d.
-7.4: 0.06 0.02 0.00 0.00 0.00
-7.2: 0.20 0.05 0.00 0.00 0.00
-7.0: 0.02 0.01 0.00 0.00 0.00
-6.8: 0.13 0.03 0.00 0.00 0.00
-6.6: 0.16 0.04 0.00 0.00 0.00
-6.4: 0.21 0.05 0.00 0.00 0.00
-6.2: 0.34 0.08 0.00 0.02 0.00
-6.0: 0.37 0.08 0.00 0.03 0.00
-5.8: 0.51 0.09 0.00 0.07 0.01
-5.6: 0.45 0.08 0.00 0.05 0.00
-5.4: 0.53 0.09 0.00 0.06 0.01
-5.2: 0.65 0.12 0.00 0.07 0.01
-5.0: 0.63 0.12 0.00 0.06 0.01
-4.8: 0.68 0.13 0.00 0.07 0.01
-4.6: 0.77 0.15 0.00 0.08 0.01
-4.4: 0.64 0.13 0.00 0.06 0.01
-4.2: 0.59 0.11 0.00 0.07 0.01
-4.0: 0.73 0.13 0.00 0.10 0.02
-3.8: 0.71 0.13 0.00 0.10 0.02
-3.6: 0.57 0.11 0.00 0.08 0.02
-3.4: 0.62 0.11 0.00 0.09 0.02
-3.2: 0.56 0.12 0.00 0.05 0.02
-3.0: 0.59 0.13 0.00 0.04 0.02
-2.8: 0.40 0.09 0.00 0.02 0.01
-2.6: 0.46 0.10 0.00 0.03 0.02
-2.4: 0.70 0.15 0.00 0.06 0.03
-2.2: 0.66 0.14 0.00 0.05 0.03
-2.0: 0.67 0.15 0.00 0.06 0.02
-1.8: 0.68 0.15 0.00 0.06 0.03
-1.6: 0.77 0.16 0.00 0.09 0.03
-1.4: 0.81 0.17 0.00 0.10 0.03
-1.2: 0.76 0.16 0.00 0.10 0.02
-1.0: 0.63 0.13 0.00 0.10 0.02
-0.8: 0.60 0.12 0.00 0.10 0.02
-0.6: 0.52 0.09 0.00 0.11 0.01
-0.4: 0.59 0.10 0.00 0.14 0.01
-0.2: 0.30 0.05 0.00 0.08 0.00
0.0: 0.18 0.02 0.00 0.05 0.00
0.2: 0.01 0.00 0.00 0.00 0.00
1.2: 0.03 0.01 0.00 0.00 0.00
1.4: 0.23 0.05 0.00 0.01 0.01
1.6: 0.17 0.03 0.00 0.01 0.01
1.8: 0.49 0.07 0.00 0.07 0.03
2.0: 0.56 0.08 0.00 0.09 0.04
2.2: 0.54 0.08 0.01 0.09 0.04
2.4: 0.72 0.11 0.01 0.09 0.07
2.6: 0.73 0.11 0.01 0.09 0.08
2.8: 0.66 0.09 0.01 0.09 0.09
3.0: 0.65 0.09 0.01 0.10 0.07
3.2: 0.67 0.10 0.01 0.11 0.07
3.4: 0.67 0.09 0.01 0.10 0.08
3.6: 0.64 0.09 0.01 0.09 0.09
3.8: 0.50 0.07 0.01 0.07 0.07
4.0: 0.39 0.04 0.02 0.05 0.06
4.2: 0.54 0.05 0.06 0.03 0.11
4.4: 0.62 0.05 0.09 0.02 0.14
4.6: 0.68 0.05 0.12 0.02 0.16
4.8: 0.69 0.05 0.13 0.01 0.16

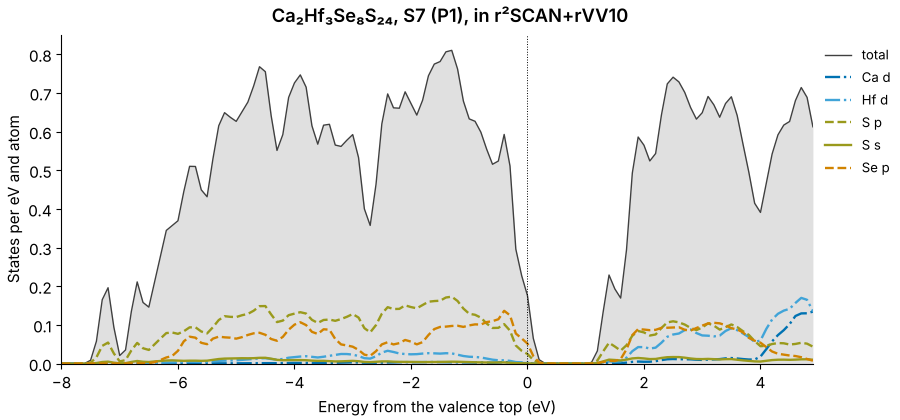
Density of states of S7, smeared by 0.1 eV. The gap on the k-mesh is 1.35 eV. The valence top has most weight on Se p, and the conduction bottom on S p. No bands along a path were calculated for this cell of 37 atoms.

S8, an ordered state, has 37 atoms in the cell that was calculated.
Its relaxation, from the learned potential's structure, with the volume in Å³/atom, the pressure in GPa, the largest force in eV/Å and the energy in meV/atom above the last step's:
25.575 +0.40 0.315 +1.63
26.089 +0.07 0.315 +1.39
25.926 +0.02 0.065 +0.09
25.920 +0.07 0.023 0.00
Relaxed:
P1; a 8.285, b 8.816, c 14.099, α 103.8, β 90.2, γ 105.9
Ca 0.744 0.765 0.548
Ca 0.141 0.282 0.507
Hf 0.161 0.037 0.696
Hf 0.397 0.494 0.303
Hf 0.227 0.739 0.498
Se 0.069 0.716 0.057
Se 0.488 0.675 0.949
Se 0.757 0.716 0.753
Se 0.993 0.529 0.903
Se 0.821 0.728 0.134
Se 0.674 0.881 0.075
Se 0.523 0.340 0.130
Se 0.017 0.191 0.992
S 0.279 0.987 0.846
S 0.372 0.507 0.130
S 0.718 0.609 0.343
S 0.319 0.321 0.686
S 0.971 0.551 0.545
S 0.127 0.708 0.668
S 0.452 0.969 0.619
S 0.364 0.786 0.338
S 0.062 0.291 0.697
S 0.332 0.086 0.098
S 0.857 0.969 0.733
S 0.290 0.054 0.234
S 0.630 0.391 0.382
S 0.796 0.262 0.303
S 0.406 0.551 0.497
S 0.077 0.951 0.508
S 0.848 0.292 0.923
S 0.704 0.044 0.335
S 0.758 0.091 0.488
S 0.135 0.605 0.318
S 0.523 0.762 0.817
S 0.236 0.209 0.894
S 0.165 0.227 0.293
S 0.560 0.162 0.556
Ca has 6 or 7 S at 2.75–3.15 Å; Hf has 7 or 8 S at 2.47–2.82 Å; Se has 0 to 2 S at 2.17–2.30 Å; S–S contacts of 2.02–2.17 Å; Se–Se contacts of 2.33–2.39 Å.
By those neighbours, the Ca polyhedra share corners and edges with one another and form sheets; the Hf polyhedra share faces with one another and form isolated groups; the Se polyhedra share corners with one another and form isolated groups. All the bonds between cations and anions together form isolated groups and sheets.

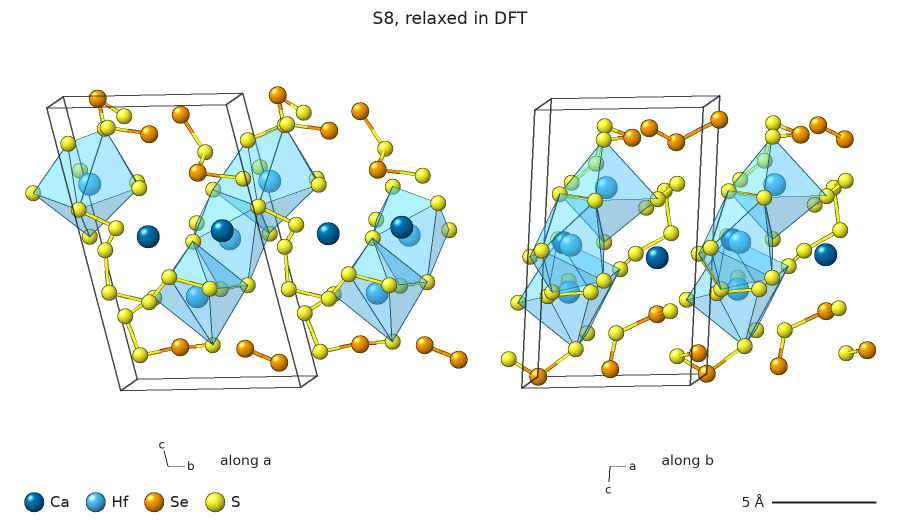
S8, relaxed in DFT, seen along a (left) and along b (right), with its conventional cell outlined. Polyhedra are drawn round Hf, and the bonds of Ca are left out.

Volume 25.92 Å³/atom. Energy +3.8 meV/atom above DFT's lowest, where the learned potential had +3.4 above its own lowest of these.
On the final k-mesh, 3×3×2, the largest force is 0.028 eV/Å.
The gap is 1.46 eV, and the smallest direct one 1.52 eV.
The valence top lies at k = (0.333, 0.333, 0.000) in the calculated cell's axes, and is 78% Se p and 17% S p. Its inverse masses along x, y and z are 0.30, 0.66 and 0.10 per electron mass.
The conduction bottom lies at k = (0.000, 0.000, 0.500) in the calculated cell's axes, and is 61% S p, 12% S s, 12% Se p and 7% Hf d. Its inverse masses along x, y and z are 0.50, 0.65 and 0.22 per electron mass.
The relaxation and the bands in r²SCAN+rVV10 took 1937 s on 16 CPU cores (AMD EPYC).
In our DFT code, on that code's own k-mesh, r²SCAN without rVV10 gives a gap of 1.49 eV and the hybrid with 17.2% exact exchange 2.51 eV. That share is 1/ε∞, with ε∞ = 5.82 from r²SCAN's linear response for S2, since this one's own ε∞ wasn't calculated. Adding the shift gives 2.48 eV.
The density of states per eV and atom, smeared by 0.1 eV, against the energy in eV from the valence top. An orbital's share counts only what lies in the atoms' spheres. Energies with no states are left out. Columns: total, S p, Ca d, Se p, Hf d.
-7.4: 0.03 0.01 0.00 0.00 0.00
-7.2: 0.21 0.06 0.00 0.00 0.00
-7.0: 0.03 0.01 0.00 0.00 0.00
-6.8: 0.09 0.02 0.00 0.00 0.00
-6.6: 0.19 0.05 0.00 0.00 0.00
-6.4: 0.28 0.06 0.00 0.01 0.00
-6.2: 0.27 0.06 0.00 0.02 0.00
-6.0: 0.37 0.07 0.00 0.04 0.00
-5.8: 0.49 0.09 0.00 0.06 0.00
-5.6: 0.48 0.08 0.00 0.07 0.00
-5.4: 0.48 0.09 0.00 0.05 0.01
-5.2: 0.59 0.11 0.00 0.06 0.01
-5.0: 0.61 0.12 0.00 0.06 0.01
-4.8: 0.61 0.12 0.00 0.06 0.01
-4.6: 0.63 0.12 0.00 0.06 0.01
-4.4: 0.69 0.13 0.00 0.08 0.01
-4.2: 0.66 0.12 0.00 0.08 0.01
-4.0: 0.60 0.11 0.00 0.07 0.01
-3.8: 0.76 0.14 0.00 0.10 0.02
-3.6: 0.77 0.13 0.00 0.12 0.02
-3.4: 0.71 0.13 0.00 0.09 0.03
-3.2: 0.46 0.09 0.00 0.04 0.02
-3.0: 0.56 0.12 0.00 0.04 0.03
-2.8: 0.50 0.11 0.00 0.04 0.02
-2.6: 0.64 0.14 0.00 0.03 0.02
-2.4: 0.54 0.12 0.00 0.03 0.02
-2.2: 0.52 0.11 0.00 0.04 0.02
-2.0: 0.70 0.15 0.00 0.06 0.02
-1.8: 0.82 0.17 0.00 0.09 0.02
-1.6: 0.83 0.18 0.00 0.09 0.03
-1.4: 0.79 0.17 0.00 0.09 0.03
-1.2: 0.78 0.16 0.00 0.10 0.03
-1.0: 0.78 0.16 0.00 0.11 0.02
-0.8: 0.48 0.10 0.00 0.08 0.01
-0.6: 0.50 0.09 0.00 0.10 0.01
-0.4: 0.45 0.08 0.00 0.10 0.01
-0.2: 0.37 0.06 0.00 0.09 0.00
0.0: 0.22 0.03 0.00 0.07 0.00
0.2: 0.01 0.00 0.00 0.00 0.00
1.4: 0.09 0.02 0.00 0.00 0.00
1.6: 0.25 0.05 0.00 0.01 0.01
1.8: 0.40 0.07 0.00 0.04 0.02
2.0: 0.48 0.08 0.00 0.06 0.02
2.2: 0.52 0.08 0.00 0.08 0.03
2.4: 0.71 0.10 0.01 0.10 0.06
2.6: 0.83 0.12 0.01 0.11 0.10
2.8: 0.79 0.11 0.01 0.10 0.11
3.0: 0.77 0.11 0.01 0.11 0.09
3.2: 0.76 0.10 0.01 0.11 0.11
3.4: 0.62 0.09 0.01 0.08 0.08
3.6: 0.54 0.09 0.01 0.06 0.06
3.8: 0.45 0.06 0.01 0.06 0.07
4.0: 0.26 0.03 0.01 0.03 0.05
4.2: 0.44 0.04 0.03 0.04 0.09
4.4: 0.67 0.06 0.07 0.06 0.13
4.6: 0.68 0.05 0.11 0.03 0.14
4.8: 0.72 0.05 0.15 0.01 0.14

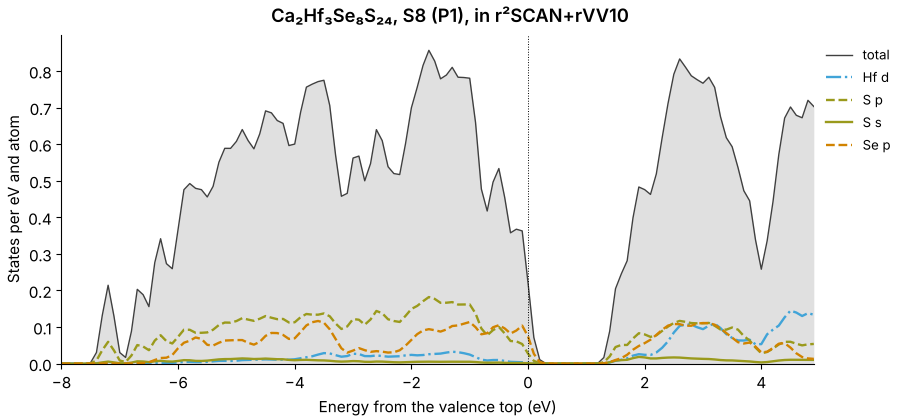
Density of states of S8, smeared by 0.1 eV. The gap on the k-mesh is 1.46 eV. The valence top has most weight on Se p, and the conduction bottom on S p. No bands along a path were calculated for this cell of 37 atoms.
